# The electronic structure of Na4Li4In5Cu5P6, state by state

The nominal charges in Na4Li4In5Cu5P6 are Na +1, Li +1, In +1, Cu +1 and P -3. A search with a learned interatomic potential found its low states, of which a few were chosen to stand for the rest. The states were relaxed in DFT (VASP 6.6.1, r²SCAN+rVV10, PAW, a cutoff of 600 eV, no spin-orbit coupling and no U), keeping their symmetry. They were picked by the potential's energies, as the lowest states of the close polymorphs and of some unlike ones, with samples of the orderings, so some low states are left out. The relaxations used a coarser k-mesh than the final energies and bands. A structure is given by its space group, its conventional cell in Å and degrees, and one atom of each site, with its Wyckoff position and fractional coordinates. Wave vectors and meshes refer to the primitive cell that was calculated, which isn't always the one printed. An atom's neighbours are those within 1.2 times the distance of its nearest, with each distance scaled by the two atoms' covalent radii, and any within the sum of those radii.

F1-1, one ordering of polymorph F1, has 48 atoms in the cell that was calculated.
Its relaxation, from the learned potential's structure, with the volume in Å³/atom, the pressure in GPa, the largest force in eV/Å and the energy in meV/atom above the last step's:
17.970 -0.29 0.362 +2.40
17.613 +0.84 0.354 +3.32
17.922 +0.03 0.092 +0.61
17.930 +0.10 0.089 +0.18
17.966 +0.12 0.070 +0.06
17.982 -0.63 0.044 +0.02
17.870 +0.18 0.135 +0.53
17.982 -0.03 0.041 +0.02
17.625 +1.01 0.037 +1.12
17.954 +0.13 0.048 +0.03
17.961 -0.20 0.018 0.00
17.815 +0.47 0.152 +0.45
17.923 +0.15 0.035 +0.01
17.932 +0.25 0.014 0.00
18.008 -0.11 0.076 +0.09
17.964 -0.16 0.025 0.00
17.961 -0.02 0.017 0.00
17.604 +1.09 0.039 +1.24
17.946 +0.14 0.044 +0.03
17.960 +0.05 0.012 0.00
The relaxation didn't finish. Its last structure:
Pm; a 14.294, b 4.014, c 15.028, α 90.0, β 91.0, γ 90.0
Na 1a 0.374 0.000 0.110
Na 1a 0.169 0.000 0.328
Na 1b 0.060 0.500 0.476
Na 1a 0.445 0.000 0.804
Na 1a 0.668 0.000 0.344
Na 1b 0.548 0.500 0.195
Na 1b 0.528 0.500 0.455
Na 1a 0.882 0.000 0.534
Li 1b 0.189 0.500 0.635
Li 1b 0.032 0.500 0.222
Li 1a 0.378 0.000 0.469
Li 1b 0.878 0.500 0.088
Li 1b 0.701 0.500 0.057
Li 1a 0.872 0.000 0.222
Li 1a 0.705 0.000 0.936
Li 1a 0.834 0.000 0.805
In 1b 0.549 0.500 0.944
In 1b 0.347 0.500 0.311
In 1b 0.994 0.500 0.869
In 1b 0.267 0.500 0.797
In 1b 0.979 0.500 0.685
In 1a 0.120 0.000 0.947
In 1b 0.855 0.500 0.364
In 1a 0.639 0.000 0.729
In 1b 0.774 0.500 0.654
In 1b 0.400 0.500 0.636
Cu 1a 0.295 0.000 0.924
Cu 1b 0.236 0.500 0.037
Cu 1a 0.154 0.000 0.129
Cu 1a 0.207 0.000 0.526
Cu 1a 0.156 0.000 0.760
Cu 1a 0.897 0.000 0.972
Cu 1b 0.055 0.500 0.051
Cu 1a 0.706 0.000 0.158
Cu 1a 0.671 0.000 0.543
Cu 1b 0.692 0.500 0.827
P 1a 0.988 0.000 0.104
P 1b 0.212 0.500 0.190
P 1a 0.458 0.000 0.315
P 1b 0.270 0.500 0.481
P 1a 0.082 0.000 0.623
P 1b 0.366 0.500 0.947
P 1a 0.585 0.000 0.057
P 1b 0.756 0.500 0.216
P 1a 0.969 0.000 0.364
P 1b 0.722 0.500 0.482
P 1a 0.513 0.000 0.598
P 1b 0.816 0.500 0.926
Na has 3 to 6 P at 2.80–3.36 Å; Li has 2 to 5 P at 2.44–3.07 Å; In has 1 to 4 P at 2.57–3.05 Å; Cu has 1 to 3 P at 2.27–2.42 Å; In–Cu contacts of 2.53–2.59 Å.
By those neighbours, the Na polyhedra share corners and edges with one another and form a three-dimensional network; the Li polyhedra share corners and edges with one another and form chains; the In polyhedra share corners with one another and form isolated groups and chains; the Cu polyhedra share corners with one another and form chains. All the bonds between cations and anions together form a three-dimensional network.

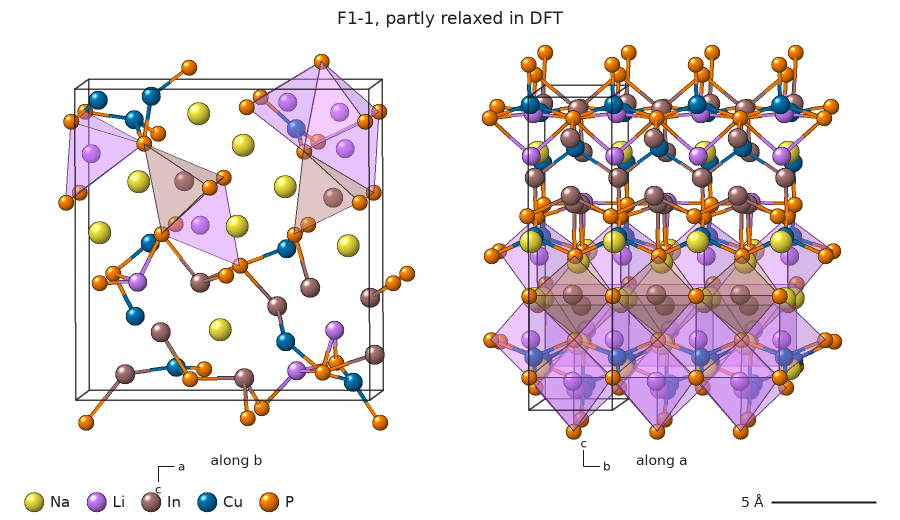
F1-1, partly relaxed in DFT, seen along b (left) and along a (right), with its conventional cell outlined. Polyhedra are drawn round Li and In where four to nine neighbours enclose it, and the bonds of Na are left out.

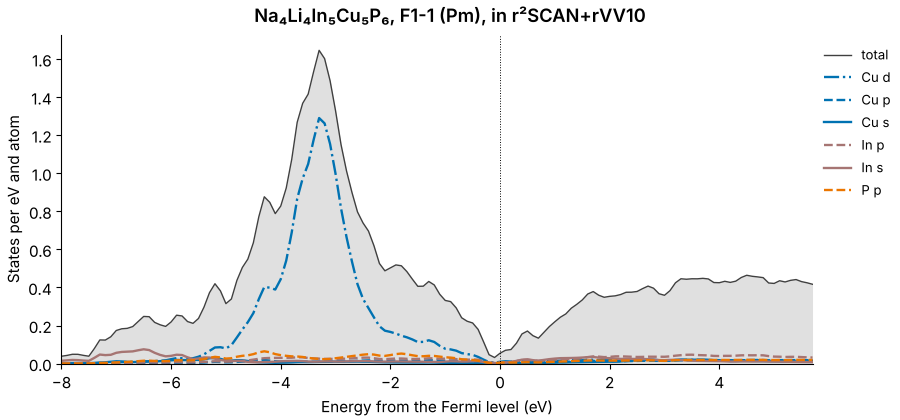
Density of states of F1-1, smeared by 0.1 eV. It is a metal. No bands along a path were calculated for this cell of 48 atoms.

F1-190, an ordering of polymorph F1, has 48 atoms in the cell that was calculated.
The relaxation didn't finish. Its last structure:
Pm; a 14.147, b 4.031, c 15.223, α 90.0, β 91.4, γ 90.0
Na 1a 0.617 0.000 0.888
Na 1a 0.824 0.000 0.674
Na 1b 0.931 0.500 0.523
Na 1a 0.571 0.000 0.201
Na 1a 0.326 0.000 0.657
Na 1b 0.439 0.500 0.806
Na 1a 0.122 0.000 0.471
Na 1a 0.151 0.000 0.206
Li 1b 0.821 0.500 0.348
Li 1b 0.964 0.500 0.778
Li 1a 0.767 0.000 0.458
Li 1b 0.288 0.500 0.947
Li 1a 0.120 0.000 0.775
Li 1b 0.484 0.500 0.528
Li 1a 0.342 0.000 0.462
Li 1a 0.297 0.000 0.071
In 1b 0.447 0.500 0.056
In 1b 0.641 0.500 0.703
In 1b 0.999 0.500 0.131
In 1b 0.760 0.500 0.186
In 1b 0.026 0.500 0.318
In 1a 0.879 0.000 0.049
In 1b 0.139 0.500 0.637
In 1a 0.368 0.000 0.268
In 1b 0.235 0.500 0.353
In 1b 0.617 0.500 0.370
Cu 1a 0.700 0.000 0.060
Cu 1b 0.763 0.500 0.963
Cu 1a 0.843 0.000 0.871
Cu 1a 0.640 0.000 0.576
Cu 1a 0.892 0.000 0.227
Cu 1a 0.127 0.000 0.004
Cu 1b 0.110 0.500 0.895
Cu 1b 0.947 0.500 0.954
Cu 1a 0.285 0.000 0.845
Cu 1b 0.308 0.500 0.172
P 1a 0.012 0.000 0.893
P 1b 0.785 0.500 0.813
P 1a 0.528 0.000 0.688
P 1b 0.716 0.500 0.535
P 1a 0.924 0.000 0.378
P 1b 0.630 0.500 0.056
P 1a 0.409 0.000 0.944
P 1b 0.230 0.500 0.790
P 1a 0.024 0.000 0.635
P 1b 0.277 0.500 0.525
P 1a 0.499 0.000 0.393
P 1b 0.178 0.500 0.072
Na has 2 to 6 P at 2.88–3.33 Å; Li has 2 to 6 P at 2.39–3.29 Å (uncounted ones from 3.26); In has 1 to 4 P at 2.58–3.06 Å; Cu has 1 to 3 P at 2.25–2.45 Å; In–Cu contacts of 2.53 Å; Cu–Cu contacts of 2.50 Å.
By those neighbours, the Na polyhedra share corners and edges with one another and form chains and sheets; the Li polyhedra share corners and edges with one another and form chains; the In polyhedra share corners with one another and form isolated groups and chains; the Cu polyhedra share corners and edges with one another and form isolated groups and chains. All the bonds between cations and anions together form a three-dimensional network.
Volume 18.08 Å³/atom. Energy +23.6 meV/atom above DFT's lowest, where the learned potential had +20.8 above its own lowest of these.
On the final k-mesh, 8×3×3, the largest force is 0.261 eV/Å.
It is a metal, with 0.090 states per eV and atom at the Fermi level, whose weight in the atoms' spheres is 28% Cu d, 22% In p, 19% In s, 12% P p and 9% Cu p.
The relaxation and the bands in r²SCAN+rVV10 took 13394 s on 16 CPU cores (AMD EPYC), not counting earlier runs of it.

F1-29, an ordering of polymorph F1, has 48 atoms in the cell that was calculated.
The relaxation didn't finish. Its last structure:
Pm; a 14.202, b 4.010, c 15.240, α 90.0, β 92.0, γ 90.0
Na 1a 0.369 0.000 0.111
Na 1a 0.173 0.000 0.335
Na 1b 0.058 0.500 0.486
Na 1a 0.467 0.000 0.794
Na 1a 0.670 0.000 0.340
Na 1b 0.551 0.500 0.199
Na 1b 0.529 0.500 0.453
Na 1a 0.837 0.000 0.792
Li 1b 0.180 0.500 0.642
Li 1b 0.033 0.500 0.222
Li 1a 0.218 0.000 0.539
Li 1a 0.383 0.000 0.464
Li 1b 0.705 0.500 0.060
Li 1a 0.880 0.000 0.227
Li 1a 0.866 0.000 0.519
Li 1a 0.701 0.000 0.943
In 1b 0.534 0.500 0.964
In 1b 0.349 0.500 0.310
In 1b 0.991 0.500 0.873
In 1b 0.279 0.500 0.789
In 1b 0.971 0.500 0.685
In 1a 0.124 0.000 0.949
In 1b 0.860 0.500 0.364
In 1b 0.766 0.500 0.639
In 1b 0.654 0.500 0.811
In 1b 0.406 0.500 0.628
Cu 1a 0.297 0.000 0.906
Cu 1b 0.230 0.500 0.041
Cu 1a 0.149 0.000 0.134
Cu 1a 0.163 0.000 0.765
Cu 1a 0.880 0.000 0.990
Cu 1b 0.886 0.500 0.104
Cu 1b 0.051 0.500 0.047
Cu 1a 0.712 0.000 0.160
Cu 1a 0.680 0.000 0.537
Cu 1a 0.648 0.000 0.696
P 1a 0.985 0.000 0.109
P 1b 0.210 0.500 0.192
P 1a 0.461 0.000 0.312
P 1b 0.276 0.500 0.476
P 1a 0.077 0.000 0.634
P 1b 0.356 0.500 0.952
P 1a 0.586 0.000 0.065
P 1b 0.770 0.500 0.212
P 1a 0.972 0.000 0.375
P 1b 0.723 0.500 0.469
P 1a 0.520 0.000 0.597
P 1b 0.813 0.500 0.934
Na has 2 to 6 P at 2.76–3.55 Å (uncounted ones from 3.62); Li has 3 or 4 P at 2.38–2.93 Å; In has 1 to 4 P at 2.53–3.18 Å; Cu has 1 to 4 P at 2.27–2.75 Å; In–Cu contacts of 2.57 Å; Cu–Cu contacts of 2.48 Å.
By those neighbours, the Na polyhedra share corners and edges with one another and form chains and sheets; the Li polyhedra share corners and edges with one another and form chains; the In polyhedra share corners with one another and form isolated groups and chains; the Cu polyhedra share corners and edges with one another and form isolated groups and chains. All the bonds between cations and anions together form a three-dimensional network.
Volume 18.07 Å³/atom. Energy +9.3 meV/atom above DFT's lowest, where the learned potential had +9.2 above its own lowest of these.
On the final k-mesh, 8×3×3, the largest force is 0.282 eV/Å.
It is a metal, with 0.070 states per eV and atom at the Fermi level, whose weight in the atoms' spheres is 33% Cu d, 22% In p, 13% P p, 13% In s and 10% Cu p.
The relaxation and the bands in r²SCAN+rVV10 took 23680 s on 16 CPU cores (Intel(R) Xeon(R) Processor), not counting earlier runs of it.

F1-8, an ordered state, has 48 atoms in the cell that was calculated.
Its relaxation, from the learned potential's structure, with the volume in Å³/atom, the pressure in GPa, the largest force in eV/Å and the energy in meV/atom above the last step's:
18.219 -0.31 0.328 +2.10
17.857 +0.82 0.333 +2.96
18.147 +0.07 0.086 +0.20
18.147 +0.18 0.044 +0.04
18.181 +0.04 0.028 0.00
18.181 -0.08 0.279 -1.24
17.820 +0.97 0.290 +0.07
18.161 +0.06 0.098 -1.82
18.161 +0.04 0.415 +0.90
17.800 +1.20 0.399 +2.17
18.147 +0.06 0.101 +0.23
18.181 +0.01 0.109 +0.16
18.168 +0.11 0.038 +0.01
18.194 -0.07 0.026 0.00
The relaxation didn't finish. Its last structure:
Pm; a 14.334, b 4.008, c 15.210, α 90.0, β 91.8, γ 90.0
Na 1b 0.633 0.500 0.878
Na 1a 0.927 0.000 0.536
Na 1b 0.511 0.500 0.121
Na 1b 0.332 0.500 0.661
Na 1a 0.455 0.000 0.799
Na 1a 0.469 0.000 0.557
Na 1b 0.112 0.500 0.476
Na 1b 0.153 0.500 0.215
Li 1a 0.802 0.000 0.366
Li 1b 0.850 0.500 0.702
Li 1a 0.976 0.000 0.782
Li 1b 0.619 0.500 0.532
Li 1a 0.133 0.000 0.915
Li 1a 0.316 0.000 0.951
Li 1b 0.134 0.500 0.782
Li 1b 0.301 0.500 0.068
In 1a 0.663 0.000 0.683
In 1a 0.008 0.000 0.130
In 1a 0.684 0.000 0.209
In 1b 0.832 0.500 0.222
In 1a 0.020 0.000 0.321
In 1b 0.887 0.500 0.042
In 1a 0.140 0.000 0.645
In 1b 0.373 0.500 0.276
In 1a 0.229 0.000 0.360
In 1a 0.574 0.000 0.364
Cu 1b 0.708 0.500 0.066
Cu 1a 0.773 0.000 0.960
Cu 1a 0.490 0.000 0.983
Cu 1b 0.854 0.500 0.868
Cu 1b 0.787 0.500 0.475
Cu 1b 0.112 0.500 0.028
Cu 1a 0.955 0.000 0.952
Cu 1b 0.301 0.500 0.845
Cu 1b 0.319 0.500 0.464
Cu 1a 0.297 0.000 0.190
P 1b 0.022 0.500 0.897
P 1a 0.797 0.000 0.804
P 1b 0.549 0.500 0.687
P 1a 0.722 0.000 0.512
P 1b 0.915 0.500 0.381
P 1a 0.637 0.000 0.041
P 1b 0.423 0.500 0.945
P 1a 0.248 0.000 0.788
P 1b 0.024 0.500 0.644
P 1a 0.272 0.000 0.529
P 1b 0.476 0.500 0.419
P 1a 0.191 0.000 0.077
Na has 2 to 6 P at 2.85–3.32 Å; Li has 3 to 5 P at 2.41–3.01 Å; In has 1 to 4 P at 2.58–3.04 Å; Cu has 1 to 3 P at 2.26–2.44 Å.
By those neighbours, the Na polyhedra share corners, edges and faces with one another and form chains; the Li polyhedra share corners and edges with one another and form chains; the In polyhedra share corners with one another and form isolated groups and chains; the Cu polyhedra share corners with one another and form chains. All the bonds between cations and anions together form sheets.

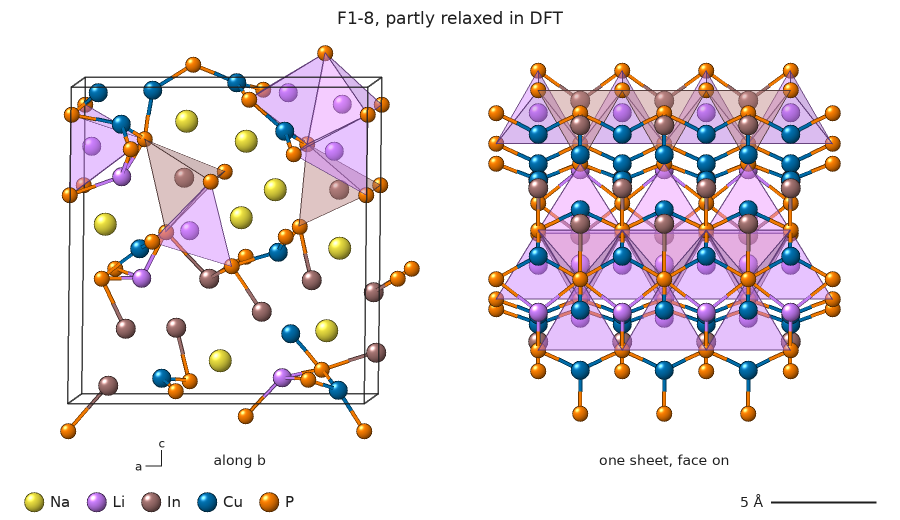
F1-8, partly relaxed in DFT, seen along b (left) and as one sheet, face on (right), with its conventional cell outlined. Polyhedra are drawn round Li and In where four to nine neighbours enclose it, and the bonds of Na are left out.

Volume 18.19 Å³/atom. Energy +5.6 meV/atom above DFT's lowest, where the learned potential had +4.7 above its own lowest of these.
On the final k-mesh, 8×3×3, the largest force is 0.267 eV/Å.
It is a metal, with 0.133 states per eV and atom at the Fermi level, whose weight in the atoms' spheres is 30% Cu d, 22% In p, 15% In s, 14% P p and 9% Cu p.
The relaxation and the bands in r²SCAN+rVV10 took 25314 s on 16 CPU cores (AMD EPYC), not counting earlier runs of it.
The density of states per eV and atom, smeared by 0.1 eV, against the energy in eV from the Fermi level. An orbital's share counts only what lies in the atoms' spheres. Energies with no states are left out. Columns: total, P p, Cu d, In s.
-8.0: 0.07 0.00 0.00 0.03
-7.8: 0.09 0.00 0.00 0.04
-7.6: 0.08 0.00 0.00 0.03
-7.4: 0.06 0.00 0.00 0.03
-7.2: 0.09 0.00 0.00 0.04
-7.0: 0.12 0.00 0.00 0.04
-6.8: 0.15 0.01 0.00 0.05
-6.6: 0.11 0.01 0.00 0.03
-6.4: 0.25 0.02 0.01 0.07
-6.2: 0.23 0.01 0.01 0.06
-6.0: 0.23 0.01 0.02 0.05
-5.8: 0.21 0.01 0.02 0.04
-5.6: 0.30 0.03 0.04 0.03
-5.4: 0.40 0.03 0.06 0.05
-5.2: 0.37 0.03 0.07 0.04
-5.0: 0.37 0.03 0.09 0.02
-4.8: 0.34 0.03 0.11 0.01
-4.6: 0.49 0.04 0.19 0.01
-4.4: 0.66 0.05 0.28 0.01
-4.2: 0.85 0.06 0.39 0.01
-4.0: 0.80 0.05 0.39 0.01
-3.8: 1.07 0.05 0.62 0.02
-3.6: 1.01 0.03 0.68 0.01
-3.4: 1.35 0.03 1.01 0.01
-3.2: 1.90 0.03 1.52 0.01
-3.0: 1.63 0.03 1.26 0.01
-2.8: 1.05 0.03 0.73 0.01
-2.6: 0.78 0.04 0.43 0.01
-2.4: 0.64 0.04 0.28 0.01
-2.2: 0.56 0.04 0.21 0.01
-2.0: 0.51 0.04 0.18 0.01
-1.8: 0.50 0.04 0.16 0.01
-1.6: 0.46 0.04 0.14 0.01
-1.4: 0.45 0.04 0.14 0.01
-1.2: 0.51 0.05 0.14 0.01
-1.0: 0.39 0.04 0.10 0.01
-0.8: 0.26 0.02 0.06 0.01
-0.6: 0.21 0.02 0.05 0.00
-0.4: 0.09 0.01 0.02 0.00
-0.2: 0.12 0.01 0.02 0.01
0.0: 0.14 0.01 0.02 0.01
0.2: 0.09 0.01 0.01 0.01
0.4: 0.11 0.01 0.01 0.02
0.6: 0.16 0.01 0.01 0.02
0.8: 0.17 0.01 0.01 0.02
1.0: 0.21 0.01 0.01 0.03
1.2: 0.34 0.01 0.02 0.04
1.4: 0.34 0.02 0.02 0.04
1.6: 0.31 0.02 0.02 0.03
1.8: 0.37 0.02 0.02 0.03
2.0: 0.36 0.02 0.02 0.03
2.2: 0.33 0.01 0.02 0.02
2.4: 0.38 0.02 0.02 0.03
2.6: 0.36 0.01 0.02 0.02
2.8: 0.34 0.01 0.02 0.02
3.0: 0.38 0.02 0.02 0.02
3.2: 0.39 0.01 0.02 0.02
3.4: 0.43 0.02 0.02 0.01
3.6: 0.43 0.02 0.02 0.02
3.8: 0.44 0.02 0.02 0.01
4.0: 0.44 0.02 0.02 0.01
4.2: 0.44 0.02 0.02 0.01
4.4: 0.42 0.02 0.02 0.01
4.6: 0.42 0.02 0.02 0.01
4.8: 0.44 0.02 0.02 0.01
5.0: 0.46 0.02 0.02 0.01
5.2: 0.48 0.02 0.02 0.01
5.4: 0.41 0.02 0.02 0.01
5.6: 0.45 0.02 0.02 0.01

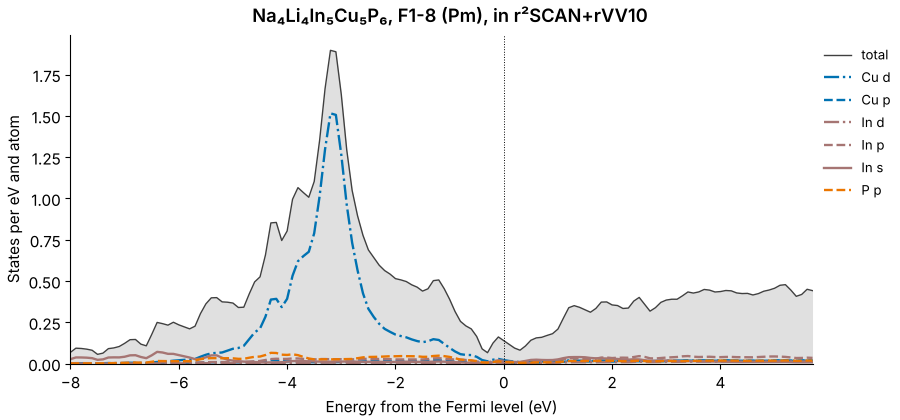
Density of states of F1-8, smeared by 0.1 eV. It is a metal. No bands along a path were calculated for this cell of 48 atoms.

F1-87, an ordering of polymorph F1, has 48 atoms in the cell that was calculated.
The relaxation didn't finish. Its last structure:
Pm; a 14.091, b 4.044, c 15.108, α 90.0, β 91.0, γ 90.0
Na 1a 0.376 0.000 0.870
Na 1b 0.075 0.500 0.535
Na 1a 0.433 0.000 0.188
Na 1a 0.671 0.000 0.661
Na 1b 0.554 0.500 0.807
Na 1b 0.529 0.500 0.547
Na 1a 0.888 0.000 0.472
Na 1a 0.847 0.000 0.213
Li 1b 0.190 0.500 0.362
Li 1a 0.160 0.000 0.871
Li 1a 0.163 0.000 0.701
Li 1b 0.036 0.500 0.777
Li 1a 0.384 0.000 0.531
Li 1a 0.871 0.000 0.008
Li 1a 0.873 0.000 0.774
Li 1a 0.699 0.000 0.074
In 1b 0.552 0.500 0.052
In 1b 0.348 0.500 0.682
In 1b 0.997 0.500 0.135
In 1b 0.245 0.500 0.191
In 1b 0.979 0.500 0.323
In 1a 0.116 0.000 0.050
In 1b 0.865 0.500 0.639
In 1a 0.628 0.000 0.276
In 1b 0.769 0.500 0.355
In 1b 0.398 0.500 0.361
Cu 1a 0.295 0.000 0.044
Cu 1b 0.238 0.500 0.952
Cu 1a 0.212 0.000 0.475
Cu 1a 0.116 0.000 0.231
Cu 1b 0.889 0.500 0.882
Cu 1b 0.730 0.500 0.950
Cu 1b 0.038 0.500 0.962
Cu 1a 0.714 0.000 0.852
Cu 1a 0.675 0.000 0.461
Cu 1b 0.683 0.500 0.184
P 1a 0.988 0.000 0.891
P 1b 0.215 0.500 0.796
P 1a 0.463 0.000 0.685
P 1b 0.278 0.500 0.513
P 1a 0.081 0.000 0.382
P 1b 0.365 0.500 0.054
P 1a 0.588 0.000 0.944
P 1b 0.760 0.500 0.788
P 1a 0.980 0.000 0.640
P 1b 0.726 0.500 0.524
P 1a 0.512 0.000 0.406
P 1b 0.806 0.500 0.085
Na has 2 to 6 P at 2.80–3.46 Å; Li has 3 to 5 P at 2.37–2.99 Å; In has 1 to 4 P at 2.57–2.98 Å; Cu has 1 to 3 P at 2.25–2.50 Å; In–Cu contacts of 2.53–2.58 Å; Cu–Cu contacts of 2.41–2.48 Å.
By those neighbours, the Na polyhedra share corners and edges with one another and form chains and sheets; the Li polyhedra share corners and edges with one another and form chains; the In polyhedra share corners with one another and form isolated groups and chains; the Cu polyhedra share corners and edges with one another and form chains. All the bonds between cations and anions together form a three-dimensional network.
Volume 17.93 Å³/atom. Energy +14.6 meV/atom above DFT's lowest, where the learned potential had +13.9 above its own lowest of these.
On the final k-mesh, 8×3×3, the largest force is 0.288 eV/Å.
It is a metal, with 0.053 states per eV and atom at the Fermi level, whose weight in the atoms' spheres is 26% Cu d, 22% In p, 20% In s, 12% P p and 10% Cu p.
The relaxation and the bands in r²SCAN+rVV10 took 14359 s on 16 CPU cores (AMD EPYC), not counting earlier runs of it.

F1-SQS, a special quasirandom structure of polymorph F1, has 48 atoms in the cell that was calculated.
The relaxation didn't finish. Its last structure:
P1; a 4.060, b 13.846, c 16.865, α 78.8, β 90.0, γ 90.0
Na 0.500 0.362 0.115
Na 0.499 0.159 0.673
Na 0.005 0.097 0.112
Na 0.499 0.139 0.449
Na 0.000 0.875 0.199
Na 0.500 0.902 0.322
Na 0.000 0.916 0.457
Na 0.000 0.657 0.703
Li 0.000 0.987 0.738
Li 0.999 0.441 0.788
Li 0.000 0.634 0.218
Li 0.999 0.706 0.359
Li 0.498 0.548 0.495
Li 0.999 0.677 0.524
Li 0.501 0.825 0.761
Li 0.001 0.549 0.972
In 0.999 0.294 0.979
In 0.500 0.590 0.836
In 0.999 0.415 0.261
In 0.500 0.010 0.838
In 0.499 0.270 0.820
In 0.000 0.114 0.905
In 0.000 0.811 0.899
In 0.500 0.769 0.092
In 0.499 0.791 0.593
In 0.499 0.395 0.656
Cu 0.999 0.212 0.286
Cu 0.499 0.399 0.403
Cu 0.500 0.118 0.278
Cu 0.999 0.226 0.546
Cu 0.999 0.412 0.503
Cu 0.499 0.982 0.609
Cu 0.500 0.579 0.080
Cu 0.499 0.972 0.995
Cu 0.499 0.584 0.330
Cu 0.999 0.880 0.633
P 0.999 0.895 0.032
P 0.499 0.288 0.303
P 0.999 0.513 0.378
P 0.499 0.303 0.532
P 0.999 0.053 0.584
P 0.499 0.407 0.914
P 0.000 0.517 0.120
P 0.499 0.735 0.247
P 0.000 0.042 0.285
P 0.499 0.748 0.455
P 0.999 0.508 0.612
P 0.500 0.689 0.956
Na has 1 to 4 P at 2.77–3.33 Å; Li has 1 to 5 P at 2.45–3.46 Å (uncounted ones from 3.11); In has 1 to 5 P at 2.51–4.68 Å (uncounted ones from 3.99); Cu has 1 to 4 P at 2.26–2.56 Å; Cu–Cu contacts of 2.43–2.46 Å; In–Cu contacts of 2.53–2.59 Å.
By those neighbours, the Na polyhedra share corners, edges and faces with one another and form isolated groups and chains; the Li polyhedra share corners, edges and faces with one another and form isolated groups and chains; the In polyhedra share corners, edges and faces with one another and form isolated groups and chains; the Cu polyhedra share corners and edges with one another and form chains. All the bonds between cations and anions together form a three-dimensional network.
Volume 19.38 Å³/atom. Energy +111.3 meV/atom above DFT's lowest, where the learned potential had +114.5 above its own lowest of these.
On the final k-mesh, 8×3×2, the largest force is 0.155 eV/Å.
It is a metal, with 0.164 states per eV and atom at the Fermi level, whose weight in the atoms' spheres is 30% Cu d, 26% In p, 14% P p, 10% In s and 9% Cu p.
The relaxation and the bands in r²SCAN+rVV10 took 15870 s on 16 CPU cores (AMD EPYC), not counting earlier runs of it.

S1179, an ordered state, has 48 atoms in the cell that was calculated.
Relaxed:
Cm; a 31.712, b 4.002, c 14.239, α 90.0, β 90.3, γ 90.0
Na 2a 0.273 0.000 0.032
Na 2a 0.332 0.500 0.433
Na 2a 0.059 0.000 0.227
Na 2a 0.143 0.000 0.406
Na 2a 0.251 0.000 0.549
Na 2a 0.354 0.500 0.931
Na 2a 0.085 0.000 0.687
Na 2a 0.148 0.000 0.994
Li 2a 0.125 0.500 0.163
Li 2a 0.209 0.500 0.118
Li 2a 0.476 0.000 0.459
Li 2a 0.173 0.500 0.585
Li 2a 0.163 0.500 0.793
Li 2a 0.238 0.500 0.698
Li 2a 0.395 0.500 0.620
Li 2a 0.498 0.000 0.955
In 2a 0.319 0.000 0.238
In 2a 0.402 0.000 0.319
In 2a 0.481 0.000 0.156
In 2a 0.404 0.500 0.121
In 2a 0.240 0.000 0.324
In 2a 0.060 0.500 0.430
In 2a 0.318 0.000 0.769
In 2a 0.411 0.000 0.791
In 2a 0.231 0.000 0.840
In 2a 0.082 0.500 0.880
Cu 2a 0.183 0.500 0.282
Cu 2a 0.456 0.500 0.265
Cu 2a 0.047 0.000 0.001
Cu 2a 0.430 0.500 0.443
Cu 2a 0.343 0.000 0.592
Cu 2a 0.463 0.500 0.738
Cu 2a 0.499 0.500 0.562
Cu 2a 0.454 0.000 0.628
Cu 2a 0.448 0.500 0.921
Cu 2a 0.012 0.500 0.767
P 2a 0.169 0.000 0.198
P 2a 0.323 0.500 0.122
P 2a 0.403 0.000 0.508
P 2a 0.058 0.500 0.076
P 2a 0.003 0.000 0.387
P 2a 0.214 0.500 0.428
P 2a 0.183 0.000 0.689
P 2a 0.311 0.500 0.633
P 2a 0.424 0.000 0.994
P 2a 0.027 0.500 0.610
P 2a 0.015 0.000 0.854
P 2a 0.212 0.500 0.944
Na has 3 to 5 P at 2.87–3.24 Å; Li has 3 or 4 P at 2.41–2.68 Å; In has 1 to 3 P at 2.56–2.94 Å; Cu has 1 to 3 P at 2.25–2.51 Å.
By those neighbours, the Na polyhedra share corners and edges with one another and form chains; the Li polyhedra share corners and edges with one another and form chains; the In polyhedra share corners with one another and form isolated groups and chains; the Cu polyhedra share corners with one another and form chains. All the bonds between cations and anions together form a three-dimensional network.
Volume 18.82 Å³/atom. Energy +35.0 meV/atom above DFT's lowest, where the learned potential had +38.5 above its own lowest of these.
On the final k-mesh, 8×3×2, the largest force is 0.028 eV/Å.
It is a metal, with 0.114 states per eV and atom at the Fermi level, whose weight in the atoms' spheres is 36% Cu d, 17% P p, 17% In p, 13% Cu p and 8% In s.
The relaxation and the bands in r²SCAN+rVV10 took 30561 s on 16 CPU cores (AMD EPYC), not counting earlier runs of it.

S16, an ordered state, has 48 atoms in the cell that was calculated.
Its relaxation, from the learned potential's structure, with the volume in Å³/atom, the pressure in GPa, the largest force in eV/Å and the energy in meV/atom above the last step's:
18.445 -0.35 0.371 +3.33
18.079 +0.72 0.389 +4.44
18.398 +0.01 0.209 +0.28
18.438 0.00 0.318 +0.47
18.427 +0.10 0.049 -0.01
18.462 -0.68 0.043 -0.01
18.410 -0.02 0.056 +0.02
18.427 +0.02 0.049 -0.01
18.061 +1.11 0.035 +1.26
18.432 +0.45 0.025 -0.02
18.569 -0.22 0.237 +0.97
18.476 -0.18 0.049 +0.02
18.463 +0.25 0.019 -0.02
18.472 -0.03 0.036 0.00
The relaxation didn't finish. Its last structure:
Pm; a 14.276, b 4.012, c 15.487, α 90.0, β 91.6, γ 90.0
Na 1b 0.384 0.500 0.143
Na 1a 0.081 0.000 0.451
Na 1b 0.467 0.500 0.807
Na 1b 0.670 0.500 0.353
Na 1a 0.548 0.000 0.217
Na 1a 0.532 0.000 0.463
Na 1b 0.885 0.500 0.530
Na 1b 0.863 0.500 0.812
Li 1a 0.184 0.000 0.628
Li 1b 0.081 0.500 0.251
Li 1b 0.389 0.500 0.483
Li 1a 0.874 0.000 0.110
Li 1a 0.696 0.000 0.070
Li 1a 0.970 0.000 0.974
Li 1b 0.875 0.500 0.226
Li 1b 0.688 0.500 0.949
In 1a 0.531 0.000 0.971
In 1a 0.337 0.000 0.332
In 1a 0.084 0.000 0.829
In 1a 0.287 0.000 0.784
In 1a 0.978 0.000 0.673
In 1b 0.115 0.500 0.967
In 1a 0.857 0.000 0.366
In 1a 0.767 0.000 0.651
In 1a 0.658 0.000 0.821
In 1a 0.415 0.000 0.638
Cu 1b 0.298 0.500 0.971
Cu 1a 0.237 0.000 0.044
Cu 1b 0.191 0.500 0.128
Cu 1a 0.067 0.000 0.122
Cu 1b 0.217 0.500 0.532
Cu 1b 0.174 0.500 0.735
Cu 1b 0.856 0.500 0.002
Cu 1b 0.703 0.500 0.169
Cu 1b 0.682 0.500 0.548
Cu 1b 0.653 0.500 0.707
P 1b 0.985 0.500 0.095
P 1a 0.213 0.000 0.199
P 1b 0.452 0.500 0.327
P 1a 0.284 0.000 0.498
P 1b 0.080 0.500 0.610
P 1a 0.356 0.000 0.941
P 1b 0.576 0.500 0.075
P 1a 0.753 0.000 0.225
P 1b 0.966 0.500 0.367
P 1a 0.726 0.000 0.482
P 1b 0.526 0.500 0.609
P 1a 0.802 0.000 0.944
Na has 2 to 5 P at 2.78–3.33 Å; Li has 3 or 4 P at 2.43–2.88 Å; In has 1 to 4 P at 2.53–4.45 Å (uncounted ones from 3.91); Cu has 1 to 3 P at 2.22–2.44 Å; Cu–Cu contacts of 2.48 Å.
By those neighbours, the Na polyhedra share corners and edges with one another and form chains; the Li polyhedra share corners, edges and faces with one another and form chains; the In polyhedra share corners and edges with one another and form isolated groups and chains; the Cu polyhedra share corners with one another and form chains. All the bonds between cations and anions together form a three-dimensional network.

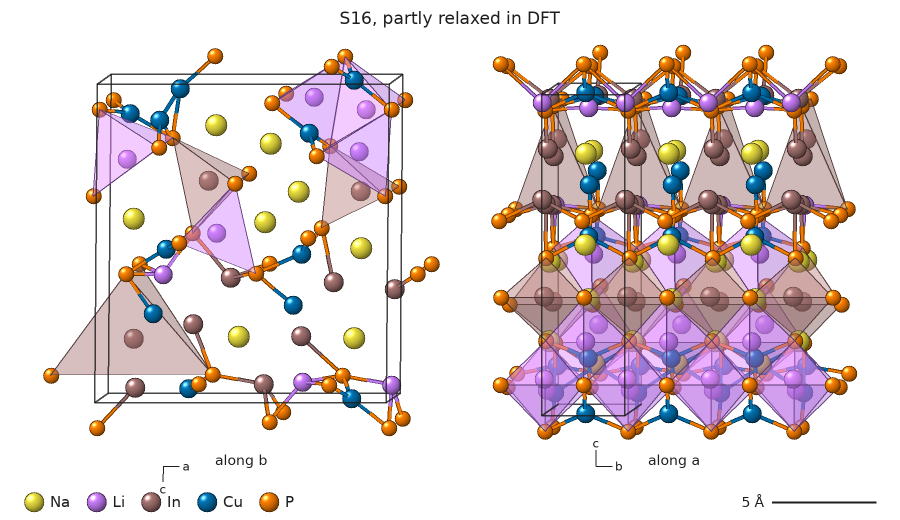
S16, partly relaxed in DFT, seen along b (left) and along a (right), with its conventional cell outlined. Polyhedra are drawn round Li and In where four to nine neighbours enclose it, and the bonds of Na are left out.

Volume 18.47 Å³/atom. Energy +5.9 meV/atom above DFT's lowest, where the learned potential had +7.7 above its own lowest of these.
On the final k-mesh, 8×3×2, the largest force is 0.290 eV/Å.
It is a metal, with 0.119 states per eV and atom at the Fermi level, whose weight in the atoms' spheres is 33% Cu d, 22% In p, 15% P p, 11% Cu p and 10% In s.
The relaxation and the bands in r²SCAN+rVV10 took 23764 s on 16 CPU cores (AMD EPYC), not counting earlier runs of it.
The density of states per eV and atom, smeared by 0.1 eV, against the energy in eV from the Fermi level. An orbital's share counts only what lies in the atoms' spheres. Energies with no states are left out. Columns: total, P p, Cu d, In s.
-8.0: 0.02 0.00 0.00 0.01
-7.8: 0.05 0.00 0.00 0.02
-7.6: 0.06 0.00 0.00 0.02
-7.4: 0.09 0.00 0.00 0.03
-7.2: 0.12 0.00 0.00 0.04
-7.0: 0.10 0.00 0.00 0.03
-6.8: 0.19 0.01 0.01 0.07
-6.6: 0.16 0.01 0.01 0.06
-6.4: 0.17 0.01 0.01 0.06
-6.2: 0.16 0.01 0.01 0.05
-6.0: 0.22 0.01 0.02 0.05
-5.8: 0.25 0.02 0.03 0.05
-5.6: 0.26 0.02 0.03 0.04
-5.4: 0.32 0.03 0.05 0.03
-5.2: 0.33 0.03 0.06 0.03
-5.0: 0.34 0.03 0.08 0.03
-4.8: 0.24 0.02 0.06 0.01
-4.6: 0.29 0.02 0.10 0.01
-4.4: 0.53 0.04 0.20 0.01
-4.2: 0.78 0.06 0.33 0.01
-4.0: 0.85 0.06 0.39 0.01
-3.8: 0.89 0.05 0.49 0.01
-3.6: 0.99 0.04 0.58 0.01
-3.4: 1.17 0.04 0.77 0.02
-3.2: 1.40 0.03 1.05 0.01
-3.0: 1.58 0.02 1.24 0.02
-2.8: 1.35 0.02 1.04 0.01
-2.6: 1.22 0.03 0.89 0.01
-2.4: 0.91 0.04 0.54 0.02
-2.2: 0.63 0.04 0.28 0.01
-2.0: 0.67 0.06 0.24 0.01
-1.8: 0.57 0.05 0.19 0.01
-1.6: 0.52 0.05 0.15 0.01
-1.4: 0.49 0.05 0.13 0.01
-1.2: 0.43 0.05 0.11 0.01
-1.0: 0.44 0.04 0.11 0.01
-0.8: 0.31 0.03 0.08 0.01
-0.6: 0.27 0.03 0.06 0.01
-0.4: 0.21 0.02 0.05 0.00
-0.2: 0.26 0.02 0.05 0.01
0.0: 0.09 0.01 0.01 0.01
0.2: 0.05 0.00 0.01 0.00
0.4: 0.08 0.01 0.01 0.00
0.6: 0.06 0.00 0.01 0.01
0.8: 0.15 0.01 0.01 0.02
1.0: 0.19 0.01 0.01 0.03
1.2: 0.26 0.01 0.02 0.03
1.4: 0.20 0.01 0.01 0.02
1.6: 0.28 0.01 0.02 0.03
1.8: 0.35 0.01 0.02 0.03
2.0: 0.34 0.01 0.02 0.03
2.2: 0.34 0.01 0.02 0.03
2.4: 0.35 0.01 0.02 0.03
2.6: 0.38 0.02 0.02 0.03
2.8: 0.37 0.02 0.02 0.02
3.0: 0.39 0.02 0.02 0.02
3.2: 0.41 0.02 0.02 0.02
3.4: 0.38 0.02 0.02 0.02
3.6: 0.47 0.02 0.02 0.02
3.8: 0.43 0.02 0.02 0.02
4.0: 0.44 0.02 0.02 0.01
4.2: 0.48 0.02 0.02 0.01
4.4: 0.44 0.02 0.02 0.01
4.6: 0.48 0.02 0.02 0.01
4.8: 0.46 0.02 0.02 0.01
5.0: 0.45 0.02 0.02 0.01
5.2: 0.44 0.02 0.02 0.01
5.4: 0.45 0.02 0.02 0.01
5.6: 0.46 0.02 0.02 0.01
5.8: 0.43 0.02 0.02 0.01

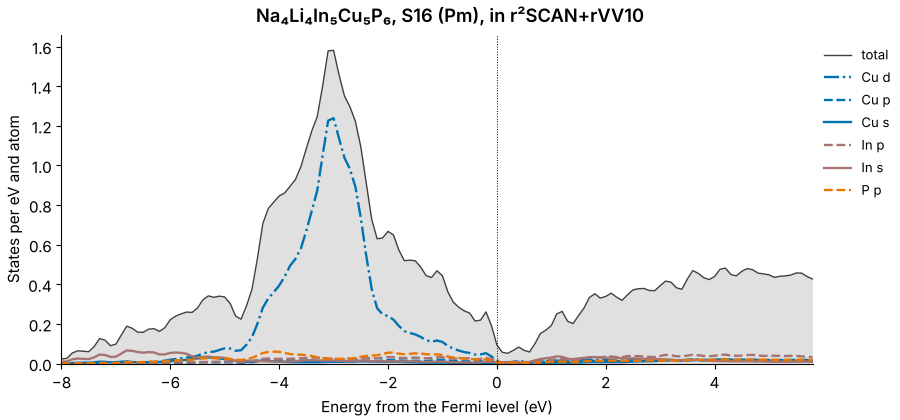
Density of states of S16, smeared by 0.1 eV. It is a metal. No bands along a path were calculated for this cell of 48 atoms.

S17, an ordered state, has 48 atoms in the cell that was calculated.
Its relaxation, from the learned potential's structure, with the volume in Å³/atom, the pressure in GPa, the largest force in eV/Å and the energy in meV/atom above the last step's:
18.785 -0.44 0.381 +2.91
18.411 +0.54 0.399 +3.88
18.755 -0.23 0.254 +1.12
18.736 -0.11 0.110 +0.14
18.684 +0.13 0.119 +0.05
18.702 +0.12 0.025 -0.03
18.728 +0.39 0.029 -0.05
18.999 -0.54 0.152 +1.40
18.785 -0.13 0.031 -0.01
18.728 +0.05 0.030 -0.07
19.105 -0.59 0.051 +1.10
18.612 +0.33 0.029 +0.06
18.659 +0.05 0.026 -0.05
18.628 +0.20 0.022 0.00
The relaxation didn't finish. Its last structure:
Pm; a 14.601, b 3.965, c 15.513, α 90.0, β 95.5, γ 90.0
Na 1b 0.179 0.500 0.345
Na 1a 0.025 0.000 0.206
Na 1a 0.075 0.000 0.479
Na 1b 0.378 0.500 0.136
Na 1b 0.671 0.500 0.337
Na 1a 0.546 0.000 0.206
Na 1a 0.546 0.000 0.474
Na 1b 0.849 0.500 0.812
Li 1b 0.428 0.500 0.928
Li 1b 0.240 0.500 0.567
Li 1b 0.377 0.500 0.462
Li 1a 0.662 0.000 0.039
Li 1a 0.920 0.000 0.974
Li 1b 0.858 0.500 0.219
Li 1b 0.904 0.500 0.511
Li 1b 0.638 0.500 0.903
In 1a 0.359 0.000 0.325
In 1a 0.055 0.000 0.859
In 1a 0.308 0.000 0.797
In 1b 0.164 0.500 0.764
In 1a 0.979 0.000 0.682
In 1b 0.076 0.500 0.003
In 1a 0.861 0.000 0.353
In 1b 0.637 0.500 0.683
In 1a 0.783 0.000 0.643
In 1a 0.490 0.000 0.742
Cu 1b 0.257 0.500 0.976
Cu 1a 0.208 0.000 0.055
Cu 1a 0.392 0.000 0.577
Cu 1a 0.484 0.000 0.023
Cu 1b 0.189 0.500 0.146
Cu 1b 0.797 0.500 0.990
Cu 1a 0.843 0.000 0.104
Cu 1b 0.690 0.500 0.147
Cu 1b 0.727 0.500 0.532
Cu 1a 0.671 0.000 0.789
P 1b 0.928 0.500 0.085
P 1a 0.219 0.000 0.209
P 1b 0.470 0.500 0.326
P 1a 0.272 0.000 0.470
P 1b 0.063 0.500 0.614
P 1a 0.333 0.000 0.970
P 1b 0.557 0.500 0.054
P 1a 0.743 0.000 0.210
P 1b 0.972 0.500 0.359
P 1a 0.743 0.000 0.467
P 1b 0.471 0.500 0.605
P 1a 0.759 0.000 0.915
Na has 2 to 6 P at 2.83–3.33 Å; Li has 3 or 4 P at 2.40–3.10 Å; In has 0 to 4 P at 2.55–2.89 Å; Cu has 1 to 3 P at 2.23–2.38 Å; Cu–Cu contacts of 2.47–2.48 Å; In–Cu contacts of 2.60 Å.
By those neighbours, the Na polyhedra share corners and edges with one another and form chains; the Li polyhedra share corners and edges with one another and form chains; the In polyhedra share corners with one another and form isolated groups and chains; the Cu polyhedra share corners with one another and form chains. All the bonds between cations and anions together form isolated groups and sheets.

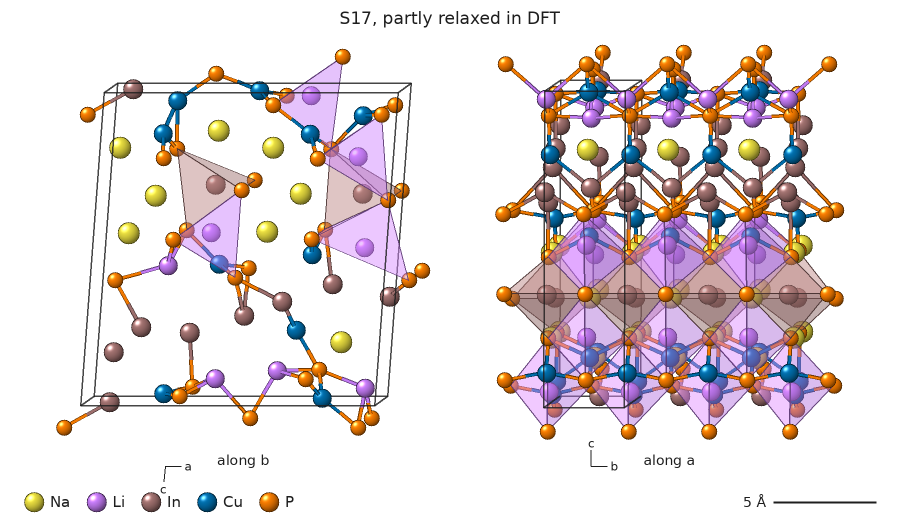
S17, partly relaxed in DFT, seen along b (left) and along a (right), with its conventional cell outlined. Polyhedra are drawn round Li and In where four to nine neighbours enclose it, and the bonds of Na are left out.

Volume 18.63 Å³/atom. Energy +3.2 meV/atom above DFT's lowest, where the learned potential had +8.0 above its own lowest of these.
On the final k-mesh, 8×3×2, the largest force is 0.188 eV/Å.
It is a metal, with 0.146 states per eV and atom at the Fermi level, whose weight in the atoms' spheres is 34% Cu d, 22% In p, 17% P p, 11% In s and 9% Cu p.
The relaxation and the bands in r²SCAN+rVV10 took 16795 s on 16 CPU cores (AMD EPYC), not counting earlier runs of it.
The density of states per eV and atom, smeared by 0.1 eV, against the energy in eV from the Fermi level. An orbital's share counts only what lies in the atoms' spheres. Energies with no states are left out. Columns: total, P p, Cu d, In s.
-8.0: 0.04 0.00 0.00 0.01
-7.8: 0.08 0.00 0.00 0.03
-7.6: 0.05 0.00 0.00 0.02
-7.4: 0.08 0.00 0.00 0.03
-7.2: 0.10 0.00 0.00 0.04
-7.0: 0.08 0.00 0.00 0.03
-6.8: 0.12 0.00 0.00 0.04
-6.6: 0.14 0.01 0.00 0.05
-6.4: 0.15 0.01 0.01 0.05
-6.2: 0.17 0.01 0.01 0.05
-6.0: 0.23 0.01 0.02 0.06
-5.8: 0.18 0.01 0.02 0.03
-5.6: 0.30 0.02 0.04 0.03
-5.4: 0.35 0.03 0.05 0.03
-5.2: 0.37 0.03 0.07 0.04
-5.0: 0.30 0.02 0.08 0.02
-4.8: 0.30 0.02 0.09 0.02
-4.6: 0.46 0.03 0.17 0.02
-4.4: 0.60 0.04 0.25 0.02
-4.2: 0.76 0.06 0.34 0.02
-4.0: 0.82 0.05 0.41 0.01
-3.8: 1.03 0.05 0.60 0.02
-3.6: 1.10 0.04 0.73 0.02
-3.4: 1.10 0.03 0.78 0.01
-3.2: 1.33 0.03 0.97 0.01
-3.0: 1.67 0.03 1.25 0.01
-2.8: 1.39 0.03 1.06 0.01
-2.6: 1.05 0.03 0.74 0.01
-2.4: 0.72 0.04 0.37 0.01
-2.2: 0.60 0.04 0.25 0.01
-2.0: 0.58 0.05 0.20 0.01
-1.8: 0.61 0.06 0.16 0.01
-1.6: 0.52 0.05 0.13 0.01
-1.4: 0.47 0.05 0.13 0.01
-1.2: 0.50 0.05 0.14 0.01
-1.0: 0.36 0.04 0.09 0.01
-0.8: 0.36 0.04 0.09 0.01
-0.6: 0.28 0.03 0.06 0.01
-0.4: 0.23 0.02 0.05 0.01
-0.2: 0.21 0.02 0.05 0.01
0.0: 0.15 0.01 0.03 0.01
0.2: 0.08 0.01 0.01 0.00
0.4: 0.08 0.01 0.01 0.01
0.6: 0.18 0.01 0.02 0.02
0.8: 0.17 0.01 0.01 0.02
1.0: 0.17 0.01 0.01 0.02
1.2: 0.17 0.01 0.01 0.02
1.4: 0.24 0.01 0.01 0.03
1.6: 0.26 0.01 0.01 0.02
1.8: 0.31 0.01 0.02 0.03
2.0: 0.36 0.02 0.02 0.03
2.2: 0.35 0.02 0.02 0.03
2.4: 0.37 0.02 0.02 0.03
2.6: 0.32 0.01 0.01 0.02
2.8: 0.36 0.02 0.02 0.02
3.0: 0.33 0.01 0.02 0.02
3.2: 0.36 0.01 0.02 0.02
3.4: 0.36 0.01 0.02 0.02
3.6: 0.40 0.02 0.02 0.02
3.8: 0.45 0.02 0.02 0.02
4.0: 0.48 0.02 0.02 0.02
4.2: 0.46 0.02 0.02 0.01
4.4: 0.45 0.02 0.02 0.01
4.6: 0.43 0.02 0.02 0.01
4.8: 0.46 0.02 0.02 0.01
5.0: 0.47 0.02 0.02 0.01
5.2: 0.48 0.02 0.02 0.01
5.4: 0.46 0.02 0.02 0.01
5.6: 0.42 0.02 0.02 0.01
5.8: 0.42 0.02 0.02 0.01

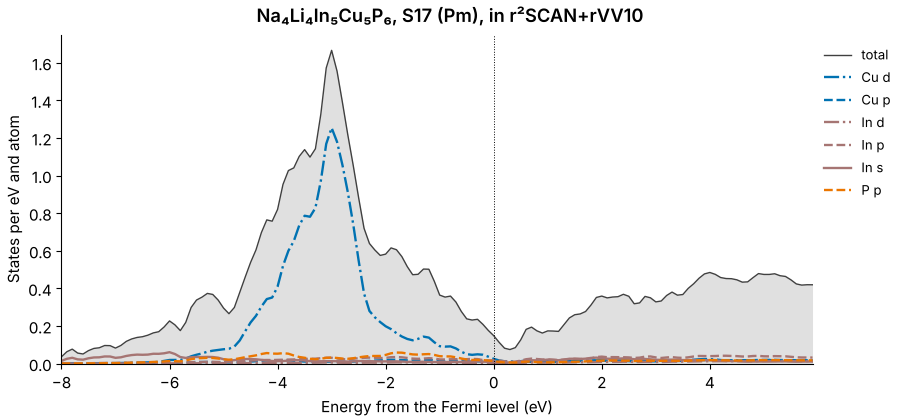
Density of states of S17, smeared by 0.1 eV. It is a metal. No bands along a path were calculated for this cell of 48 atoms.

S19, an ordered state, has 48 atoms in the cell that was calculated.
Its relaxation, from the learned potential's structure, with the volume in Å³/atom, the pressure in GPa, the largest force in eV/Å and the energy in meV/atom above the last step's:
18.421 -0.39 0.430 +2.04
18.055 +0.65 0.435 +2.70
18.338 +0.10 0.085 +0.19
18.337 +0.14 0.058 +0.11
18.384 -0.05 0.042 +0.06
18.365 -0.07 0.016 +0.01
18.331 -3.23 0.021 -0.07
18.331 +0.05 0.018 +0.01
18.700 -0.49 0.034 +1.07
18.211 +0.40 0.033 +0.19
18.267 +0.37 0.019 +0.06
18.298 +0.43 0.026 +0.02
18.707 -0.97 0.084 +1.40
18.348 +0.01 0.031 +0.01
18.324 +0.16 0.016 0.00
The relaxation didn't finish. Its last structure:
P1; a 3.977, b 14.567, c 15.192, α 88.1, β 90.0, γ 90.0
Na 0.021 0.832 0.345
Na 0.520 0.972 0.205
Na 0.521 0.949 0.495
Na 0.021 0.620 0.127
Na 0.020 0.323 0.349
Na 0.521 0.449 0.208
Na 0.520 0.457 0.463
Na 0.022 0.139 0.806
Li 0.521 0.794 0.649
Li 0.022 0.556 0.931
Li 0.020 0.621 0.471
Li 0.521 0.326 0.044
Li 0.521 0.061 0.962
Li 0.021 0.137 0.221
Li 0.020 0.324 0.577
Li 0.020 0.149 0.502
In 0.521 0.642 0.325
In 0.523 0.874 0.870
In 0.525 0.667 0.801
In 0.522 0.991 0.706
In 0.022 0.904 0.013
In 0.521 0.144 0.359
In 0.522 0.329 0.772
In 0.520 0.185 0.646
In 0.021 0.481 0.771
In 0.520 0.608 0.620
Cu 0.023 0.736 0.931
Cu 0.522 0.781 0.054
Cu 0.522 0.502 0.025
Cu 0.022 0.805 0.156
Cu 0.021 0.788 0.532
Cu 0.023 0.803 0.771
Cu 0.021 0.193 0.991
Cu 0.521 0.147 0.102
Cu 0.021 0.303 0.152
Cu 0.023 0.347 0.920
P 0.021 0.064 0.079
P 0.522 0.777 0.213
P 0.021 0.530 0.326
P 0.521 0.734 0.479
P 0.022 0.892 0.641
P 0.522 0.651 0.975
P 0.022 0.427 0.052
P 0.521 0.252 0.214
P 0.021 0.033 0.366
P 0.520 0.259 0.485
P 0.020 0.499 0.597
P 0.521 0.229 0.916
Na has 2 to 6 P at 2.84–3.33 Å; Li has 3 or 4 P at 2.43–2.76 Å; In has 1 to 4 P at 2.56–4.01 Å (uncounted ones from 4.02); Cu has 1 to 3 P at 2.20–2.63 Å; In–Cu contacts of 2.57 Å; Cu–Cu contacts of 2.45 Å.
By those neighbours, the Na polyhedra share corners and edges with one another and form chains; the Li polyhedra share corners and edges with one another and form chains; the In polyhedra share corners and edges with one another and form isolated groups and chains; the Cu polyhedra share corners and edges with one another and form chains. All the bonds between cations and anions together form a three-dimensional network.

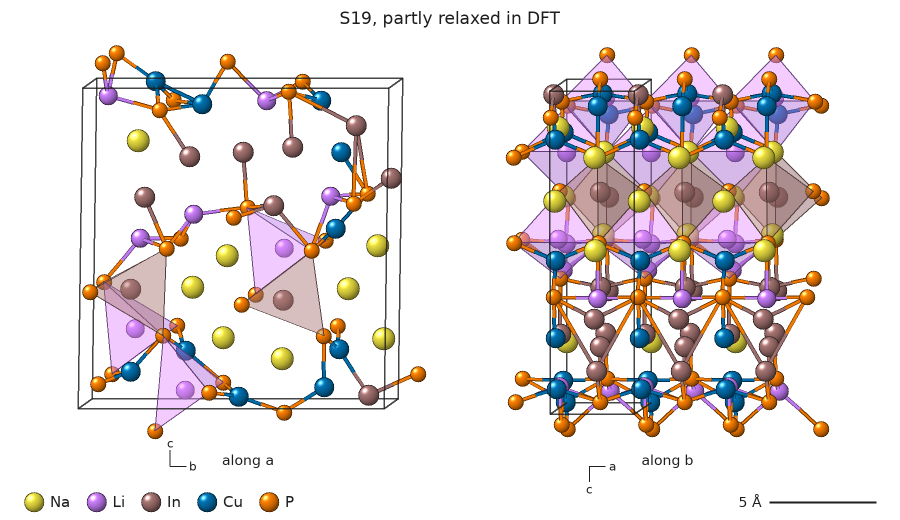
S19, partly relaxed in DFT, seen along a (left) and along b (right), with its conventional cell outlined. Polyhedra are drawn round Li and In where four to nine neighbours enclose it, and the bonds of Na are left out.

Volume 18.32 Å³/atom. Energy +6.3 meV/atom above DFT's lowest, where the learned potential had +8.3 above its own lowest of these.
On the final k-mesh, 8×3×3, the largest force is 0.148 eV/Å.
It is a metal, with 0.140 states per eV and atom at the Fermi level, whose weight in the atoms' spheres is 31% Cu d, 27% In p, 13% P p, 11% In s and 9% Cu p.
The relaxation and the bands in r²SCAN+rVV10 took 27378 s on 16 CPU cores (AMD EPYC), not counting earlier runs of it.
The density of states per eV and atom, smeared by 0.1 eV, against the energy in eV from the Fermi level. An orbital's share counts only what lies in the atoms' spheres. Energies with no states are left out. Columns: total, P p, Cu d, In s.
-8.0: 0.04 0.00 0.00 0.02
-7.8: 0.04 0.00 0.00 0.01
-7.6: 0.08 0.00 0.00 0.03
-7.4: 0.10 0.00 0.00 0.04
-7.2: 0.07 0.00 0.00 0.03
-7.0: 0.12 0.00 0.00 0.04
-6.8: 0.17 0.01 0.00 0.07
-6.6: 0.16 0.01 0.00 0.06
-6.4: 0.18 0.01 0.01 0.06
-6.2: 0.26 0.02 0.02 0.06
-6.0: 0.20 0.01 0.02 0.04
-5.8: 0.24 0.02 0.02 0.03
-5.6: 0.36 0.03 0.05 0.04
-5.4: 0.32 0.03 0.05 0.03
-5.2: 0.33 0.03 0.07 0.04
-5.0: 0.29 0.02 0.07 0.02
-4.8: 0.35 0.03 0.11 0.02
-4.6: 0.56 0.04 0.22 0.02
-4.4: 0.77 0.06 0.32 0.02
-4.2: 0.74 0.06 0.32 0.01
-4.0: 0.77 0.05 0.37 0.01
-3.8: 0.64 0.03 0.36 0.01
-3.6: 0.95 0.03 0.63 0.02
-3.4: 1.31 0.03 0.95 0.01
-3.2: 1.52 0.03 1.14 0.01
-3.0: 1.62 0.03 1.24 0.01
-2.8: 1.44 0.04 1.04 0.01
-2.6: 1.06 0.04 0.68 0.01
-2.4: 0.80 0.04 0.43 0.01
-2.2: 0.67 0.05 0.27 0.01
-2.0: 0.56 0.05 0.20 0.01
-1.8: 0.50 0.05 0.16 0.01
-1.6: 0.45 0.05 0.13 0.01
-1.4: 0.44 0.04 0.13 0.01
-1.2: 0.41 0.04 0.12 0.01
-1.0: 0.40 0.04 0.11 0.01
-0.8: 0.26 0.02 0.07 0.01
-0.6: 0.21 0.02 0.05 0.01
-0.4: 0.25 0.02 0.05 0.01
-0.2: 0.19 0.01 0.03 0.01
0.0: 0.14 0.01 0.02 0.01
0.2: 0.09 0.01 0.01 0.01
0.4: 0.08 0.01 0.01 0.01
0.6: 0.13 0.01 0.01 0.02
0.8: 0.12 0.01 0.01 0.02
1.0: 0.23 0.01 0.02 0.04
1.2: 0.24 0.01 0.02 0.03
1.4: 0.29 0.01 0.02 0.03
1.6: 0.31 0.01 0.01 0.03
1.8: 0.32 0.01 0.01 0.03
2.0: 0.33 0.01 0.02 0.02
2.2: 0.40 0.02 0.02 0.03
2.4: 0.37 0.02 0.02 0.03
2.6: 0.39 0.02 0.02 0.03
2.8: 0.35 0.02 0.02 0.02
3.0: 0.37 0.02 0.02 0.02
3.2: 0.40 0.02 0.02 0.02
3.4: 0.40 0.02 0.02 0.02
3.6: 0.45 0.02 0.02 0.02
3.8: 0.43 0.02 0.02 0.01
4.0: 0.49 0.02 0.02 0.02
4.2: 0.42 0.02 0.02 0.01
4.4: 0.46 0.02 0.02 0.01
4.6: 0.46 0.02 0.02 0.01
4.8: 0.45 0.02 0.02 0.01
5.0: 0.46 0.02 0.02 0.01
5.2: 0.43 0.02 0.02 0.01
5.4: 0.42 0.02 0.02 0.01
5.6: 0.41 0.02 0.02 0.01
5.8: 0.38 0.02 0.01 0.01

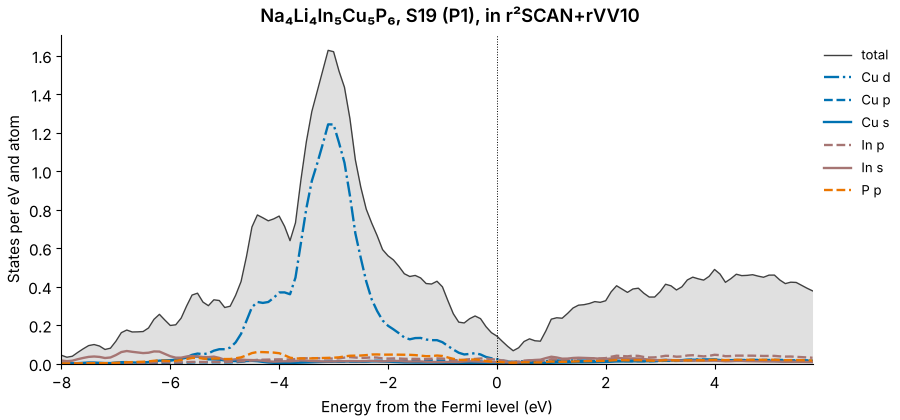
Density of states of S19, smeared by 0.1 eV. It is a metal. No bands along a path were calculated for this cell of 48 atoms.

S21, an ordered state, has 48 atoms in the cell that was calculated.
Its relaxation, from the learned potential's structure, with the volume in Å³/atom, the pressure in GPa, the largest force in eV/Å and the energy in meV/atom above the last step's:
18.131 -0.36 0.373 +3.56
17.771 +0.72 0.383 +4.29
18.106 -0.10 0.213 +0.68
18.070 +0.10 0.152 +0.45
18.095 +0.05 0.039 -0.04
18.095 -0.05 0.302 -0.83
17.736 +1.05 0.300 +0.13
18.057 +0.14 0.089 -1.48
18.057 +0.04 0.367 +1.30
18.420 -0.59 0.357 +2.37
17.947 +0.43 0.123 +0.30
18.054 +0.53 0.043 0.00
18.326 -0.49 0.075 +0.58
18.124 -0.13 0.025 -0.05
18.081 -0.21 0.025 -0.09
18.081 +0.04 0.021 -0.09
18.445 -0.65 0.030 +1.10
17.977 +0.31 0.027 0.00
The relaxation didn't finish. Its last structure:
Pm; a 14.058, b 3.990, c 15.393, α 90.0, β 92.0, γ 90.0
Na 1b 0.363 0.500 0.119
Na 1a 0.073 0.000 0.467
Na 1b 0.473 0.500 0.797
Na 1b 0.669 0.500 0.347
Na 1a 0.542 0.000 0.206
Na 1a 0.534 0.000 0.457
Na 1b 0.889 0.500 0.528
Na 1b 0.865 0.500 0.814
Li 1a 0.190 0.000 0.631
Li 1b 0.151 0.500 0.310
Li 1a 0.026 0.000 0.216
Li 1b 0.389 0.500 0.476
Li 1a 0.694 0.000 0.064
Li 1a 0.969 0.000 0.985
Li 1b 0.872 0.500 0.224
Li 1b 0.681 0.500 0.944
In 1a 0.521 0.000 0.967
In 1a 0.341 0.000 0.324
In 1a 0.081 0.000 0.839
In 1a 0.291 0.000 0.785
In 1a 0.979 0.000 0.677
In 1b 0.118 0.500 0.979
In 1a 0.862 0.000 0.362
In 1a 0.655 0.000 0.817
In 1a 0.769 0.000 0.649
In 1a 0.415 0.000 0.632
Cu 1b 0.293 0.500 0.900
Cu 1a 0.223 0.000 0.058
Cu 1b 0.146 0.500 0.146
Cu 1b 0.214 0.500 0.527
Cu 1b 0.172 0.500 0.749
Cu 1b 0.847 0.500 0.006
Cu 1a 0.878 0.000 0.114
Cu 1b 0.701 0.500 0.164
Cu 1b 0.685 0.500 0.543
Cu 1b 0.655 0.500 0.703
P 1b 0.976 0.500 0.102
P 1a 0.202 0.000 0.207
P 1b 0.456 0.500 0.321
P 1a 0.281 0.000 0.491
P 1b 0.085 0.500 0.617
P 1a 0.340 0.000 0.957
P 1b 0.572 0.500 0.071
P 1a 0.758 0.000 0.218
P 1b 0.978 0.500 0.360
P 1a 0.730 0.000 0.476
P 1b 0.526 0.500 0.602
P 1a 0.800 0.000 0.940
Na has 2 to 6 P at 2.77–3.72 Å (uncounted ones from 3.60); Li has 3 or 4 P at 2.42–2.73 Å; In has 1 to 4 P at 2.55–4.29 Å (uncounted ones from 3.72); Cu has 1 to 3 P at 2.27–2.47 Å; In–Cu contacts of 2.60 Å.
By those neighbours, the Na polyhedra share corners and edges with one another and form chains and sheets; the Li polyhedra share corners and edges with one another and form chains; the In polyhedra share corners and edges with one another and form isolated groups and chains; the Cu polyhedra share corners with one another and form chains. All the bonds between cations and anions together form a three-dimensional network.

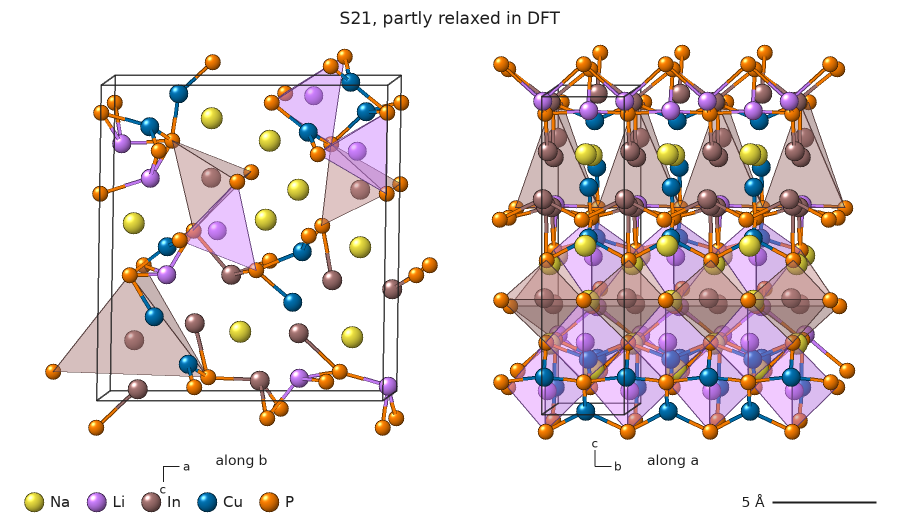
S21, partly relaxed in DFT, seen along b (left) and along a (right), with its conventional cell outlined. Polyhedra are drawn round Li and In where four to nine neighbours enclose it, and the bonds of Na are left out.

Volume 17.98 Å³/atom. Energy +5.6 meV/atom above DFT's lowest, where the learned potential had +8.6 above its own lowest of these.
On the final k-mesh, 8×3×2, the largest force is 0.313 eV/Å.
It is a metal, with 0.124 states per eV and atom at the Fermi level, whose weight in the atoms' spheres is 32% Cu d, 22% In p, 14% P p, 11% In s and 11% Cu p.
The relaxation and the bands in r²SCAN+rVV10 took 10238 s on 16 CPU cores (AMD EPYC), not counting earlier runs of it.
The density of states per eV and atom, smeared by 0.1 eV, against the energy in eV from the Fermi level. An orbital's share counts only what lies in the atoms' spheres. Energies with no states are left out. Columns: total, P p, Cu d, In s.
-8.0: 0.03 0.00 0.00 0.01
-7.8: 0.06 0.00 0.00 0.02
-7.6: 0.06 0.00 0.00 0.02
-7.4: 0.12 0.00 0.00 0.05
-7.2: 0.08 0.00 0.00 0.03
-7.0: 0.10 0.00 0.00 0.04
-6.8: 0.17 0.01 0.01 0.06
-6.6: 0.22 0.01 0.01 0.08
-6.4: 0.17 0.01 0.01 0.06
-6.2: 0.18 0.01 0.01 0.05
-6.0: 0.24 0.02 0.02 0.06
-5.8: 0.20 0.01 0.02 0.04
-5.6: 0.28 0.02 0.03 0.03
-5.4: 0.34 0.03 0.05 0.04
-5.2: 0.20 0.02 0.03 0.02
-5.0: 0.36 0.03 0.08 0.02
-4.8: 0.30 0.02 0.08 0.02
-4.6: 0.37 0.03 0.12 0.02
-4.4: 0.59 0.05 0.23 0.01
-4.2: 0.82 0.06 0.35 0.01
-4.0: 0.78 0.06 0.36 0.01
-3.8: 0.80 0.05 0.40 0.01
-3.6: 1.08 0.04 0.67 0.02
-3.4: 1.40 0.03 1.00 0.02
-3.2: 1.56 0.03 1.18 0.01
-3.0: 1.54 0.03 1.21 0.01
-2.8: 1.36 0.02 1.05 0.01
-2.6: 1.03 0.03 0.72 0.01
-2.4: 0.77 0.04 0.41 0.01
-2.2: 0.66 0.05 0.28 0.01
-2.0: 0.57 0.04 0.22 0.01
-1.8: 0.52 0.04 0.18 0.01
-1.6: 0.52 0.05 0.16 0.01
-1.4: 0.48 0.05 0.13 0.01
-1.2: 0.46 0.05 0.13 0.01
-1.0: 0.43 0.04 0.11 0.01
-0.8: 0.29 0.03 0.07 0.01
-0.6: 0.28 0.03 0.06 0.01
-0.4: 0.20 0.02 0.04 0.01
-0.2: 0.25 0.02 0.05 0.01
0.0: 0.11 0.01 0.02 0.01
0.2: 0.05 0.00 0.01 0.00
0.4: 0.08 0.01 0.01 0.00
0.6: 0.06 0.00 0.01 0.01
0.8: 0.15 0.01 0.01 0.02
1.0: 0.20 0.01 0.01 0.03
1.2: 0.25 0.01 0.02 0.03
1.4: 0.28 0.01 0.02 0.03
1.6: 0.30 0.01 0.02 0.03
1.8: 0.34 0.01 0.02 0.03
2.0: 0.32 0.01 0.02 0.03
2.2: 0.37 0.02 0.02 0.03
2.4: 0.34 0.02 0.02 0.02
2.6: 0.38 0.02 0.02 0.02
2.8: 0.35 0.02 0.02 0.02
3.0: 0.37 0.02 0.02 0.02
3.2: 0.37 0.01 0.02 0.02
3.4: 0.40 0.02 0.02 0.02
3.6: 0.41 0.02 0.02 0.02
3.8: 0.44 0.02 0.02 0.01
4.0: 0.46 0.02 0.02 0.01
4.2: 0.44 0.02 0.02 0.01
4.4: 0.44 0.02 0.02 0.01
4.6: 0.45 0.02 0.02 0.01
4.8: 0.41 0.02 0.02 0.01
5.0: 0.45 0.02 0.02 0.01
5.2: 0.43 0.02 0.02 0.01
5.4: 0.45 0.02 0.02 0.01
5.6: 0.46 0.02 0.02 0.01
5.8: 0.38 0.02 0.01 0.01

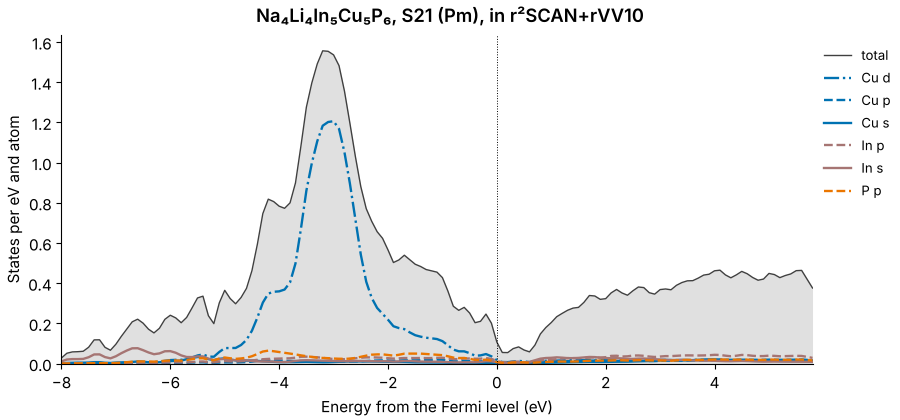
Density of states of S21, smeared by 0.1 eV. It is a metal. No bands along a path were calculated for this cell of 48 atoms.

S23, an ordered state, has 48 atoms in the cell that was calculated.
Its relaxation, from the learned potential's structure, with the volume in Å³/atom, the pressure in GPa, the largest force in eV/Å and the energy in meV/atom above the last step's:
18.464 -0.38 0.405 +2.02
18.097 +0.62 0.407 +2.77
18.407 +0.06 0.074 +0.17
18.414 +0.21 0.032 +0.07
18.467 +0.25 0.040 +0.05
18.631 -0.34 0.063 +0.31
18.526 -0.14 0.016 +0.07
18.496 +0.61 0.016 +0.03
18.521 -0.23 0.025 +0.06
18.496 -0.17 0.018 +0.03
18.128 +0.88 0.044 +0.82
18.432 +0.21 0.019 +0.01
18.456 -0.04 0.018 0.00
The relaxation didn't finish. Its last structure:
Pm; a 14.460, b 3.990, c 15.363, α 90.0, β 92.0, γ 90.0
Na 1a 0.169 0.000 0.338
Na 1b 0.028 0.500 0.208
Na 1b 0.053 0.500 0.483
Na 1a 0.376 0.000 0.119
Na 1a 0.669 0.000 0.346
Na 1b 0.543 0.500 0.208
Na 1b 0.529 0.500 0.469
Na 1a 0.875 0.000 0.820
Li 1b 0.216 0.500 0.631
Li 1a 0.445 0.000 0.917
Li 1a 0.375 0.000 0.488
Li 1b 0.675 0.500 0.052
Li 1b 0.941 0.500 0.976
Li 1a 0.860 0.000 0.221
Li 1a 0.671 0.000 0.547
Li 1a 0.854 0.000 0.499
In 1b 0.353 0.500 0.328
In 1b 0.091 0.500 0.861
In 1b 0.292 0.500 0.802
In 1b 0.001 0.500 0.689
In 1a 0.096 0.000 0.005
In 1b 0.853 0.500 0.357
In 1a 0.658 0.000 0.729
In 1b 0.794 0.500 0.653
In 1b 0.580 0.500 0.851
In 1b 0.447 0.500 0.693
Cu 1a 0.266 0.000 0.927
Cu 1b 0.222 0.500 0.052
Cu 1b 0.500 0.500 0.013
Cu 1a 0.193 0.000 0.150
Cu 1a 0.205 0.000 0.521
Cu 1a 0.175 0.000 0.764
Cu 1a 0.814 0.000 0.003
Cu 1b 0.853 0.500 0.106
Cu 1a 0.692 0.000 0.156
Cu 1a 0.668 0.000 0.929
P 1a 0.943 0.000 0.089
P 1b 0.224 0.500 0.206
P 1a 0.466 0.000 0.330
P 1b 0.258 0.500 0.472
P 1a 0.100 0.000 0.628
P 1b 0.348 0.500 0.965
P 1a 0.570 0.000 0.054
P 1b 0.744 0.500 0.215
P 1a 0.963 0.000 0.364
P 1b 0.739 0.500 0.484
P 1a 0.512 0.000 0.610
P 1b 0.772 0.500 0.926
Na has 2 to 6 P at 2.83–3.46 Å; Li has 3 or 4 P at 2.40–2.80 Å; In has 0 to 4 P at 2.55–2.97 Å; Cu has 1 to 3 P at 2.21–2.50 Å; In–Cu contacts of 2.59 Å; Cu–Cu contacts of 2.37 Å.
By those neighbours, the Na polyhedra share corners and edges with one another and form chains; the Li polyhedra share corners and edges with one another and form chains; the In polyhedra share corners with one another and form isolated groups and chains; the Cu polyhedra share corners and edges with one another and form chains. All the bonds between cations and anions together form isolated groups and sheets.

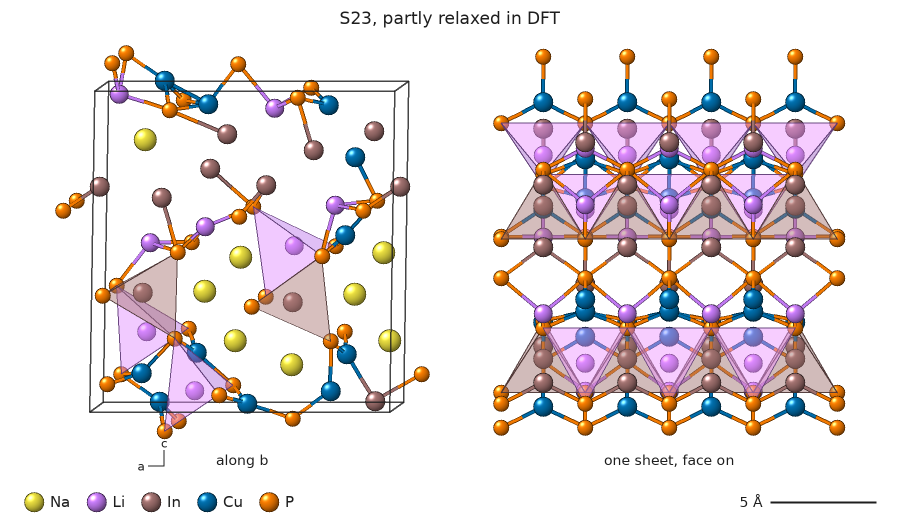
S23, partly relaxed in DFT, seen along b (left) and as one sheet, face on (right), with its conventional cell outlined. Polyhedra are drawn round Li and In where four to nine neighbours enclose it, and the bonds of Na are left out.

Volume 18.46 Å³/atom. Energy +4.8 meV/atom above DFT's lowest, where the learned potential had +9.2 above its own lowest of these.
On the final k-mesh, 8×3×2, the largest force is 0.177 eV/Å.
It is a metal, with 0.120 states per eV and atom at the Fermi level, whose weight in the atoms' spheres is 33% Cu d, 23% In p, 14% P p, 14% In s and 9% Cu p.
The relaxation and the bands in r²SCAN+rVV10 took 22718 s on 16 CPU cores (Intel(R) Xeon(R) Processor @ 2.80GHz), not counting earlier runs of it.
The density of states per eV and atom, smeared by 0.1 eV, against the energy in eV from the Fermi level. An orbital's share counts only what lies in the atoms' spheres. Energies with no states are left out. Columns: total, P p, Cu d, In s.
-8.0: 0.09 0.00 0.00 0.03
-7.8: 0.03 0.00 0.00 0.01
-7.6: 0.06 0.00 0.00 0.02
-7.4: 0.10 0.00 0.00 0.04
-7.2: 0.13 0.00 0.00 0.05
-7.0: 0.12 0.00 0.00 0.05
-6.8: 0.11 0.00 0.00 0.04
-6.6: 0.15 0.01 0.01 0.05
-6.4: 0.19 0.01 0.01 0.05
-6.2: 0.19 0.01 0.01 0.04
-6.0: 0.24 0.02 0.02 0.05
-5.8: 0.26 0.02 0.03 0.04
-5.6: 0.28 0.02 0.04 0.03
-5.4: 0.33 0.03 0.05 0.04
-5.2: 0.32 0.02 0.06 0.03
-5.0: 0.33 0.02 0.09 0.03
-4.8: 0.43 0.03 0.14 0.03
-4.6: 0.52 0.04 0.20 0.02
-4.4: 0.71 0.05 0.32 0.02
-4.2: 0.82 0.06 0.39 0.01
-4.0: 0.79 0.05 0.40 0.01
-3.8: 0.71 0.03 0.41 0.01
-3.6: 1.10 0.03 0.75 0.01
-3.4: 1.39 0.03 1.02 0.01
-3.2: 1.52 0.03 1.15 0.01
-3.0: 1.56 0.03 1.19 0.01
-2.8: 1.44 0.04 1.05 0.01
-2.6: 0.93 0.04 0.57 0.01
-2.4: 0.67 0.04 0.30 0.01
-2.2: 0.64 0.05 0.23 0.01
-2.0: 0.53 0.05 0.16 0.01
-1.8: 0.52 0.05 0.14 0.01
-1.6: 0.50 0.05 0.13 0.01
-1.4: 0.45 0.04 0.13 0.01
-1.2: 0.42 0.04 0.11 0.01
-1.0: 0.32 0.03 0.09 0.01
-0.8: 0.37 0.04 0.10 0.01
-0.6: 0.22 0.02 0.05 0.01
-0.4: 0.21 0.02 0.05 0.01
-0.2: 0.17 0.01 0.03 0.01
0.0: 0.12 0.01 0.02 0.01
0.2: 0.10 0.01 0.01 0.01
0.4: 0.14 0.01 0.02 0.01
0.6: 0.14 0.01 0.01 0.01
0.8: 0.17 0.01 0.01 0.02
1.0: 0.18 0.01 0.01 0.02
1.2: 0.22 0.01 0.01 0.03
1.4: 0.26 0.01 0.01 0.03
1.6: 0.28 0.01 0.01 0.03
1.8: 0.32 0.01 0.02 0.03
2.0: 0.39 0.02 0.02 0.03
2.2: 0.39 0.02 0.02 0.03
2.4: 0.37 0.02 0.02 0.03
2.6: 0.40 0.02 0.02 0.02
2.8: 0.34 0.01 0.02 0.02
3.0: 0.36 0.01 0.02 0.02
3.2: 0.39 0.02 0.02 0.02
3.4: 0.41 0.02 0.02 0.02
3.6: 0.46 0.02 0.02 0.02
3.8: 0.44 0.02 0.02 0.01
4.0: 0.46 0.02 0.02 0.01
4.2: 0.44 0.02 0.02 0.01
4.4: 0.45 0.02 0.02 0.01
4.6: 0.47 0.02 0.02 0.01
4.8: 0.45 0.02 0.02 0.01
5.0: 0.45 0.02 0.02 0.01
5.2: 0.43 0.02 0.02 0.01
5.4: 0.41 0.02 0.02 0.01
5.6: 0.43 0.02 0.02 0.01

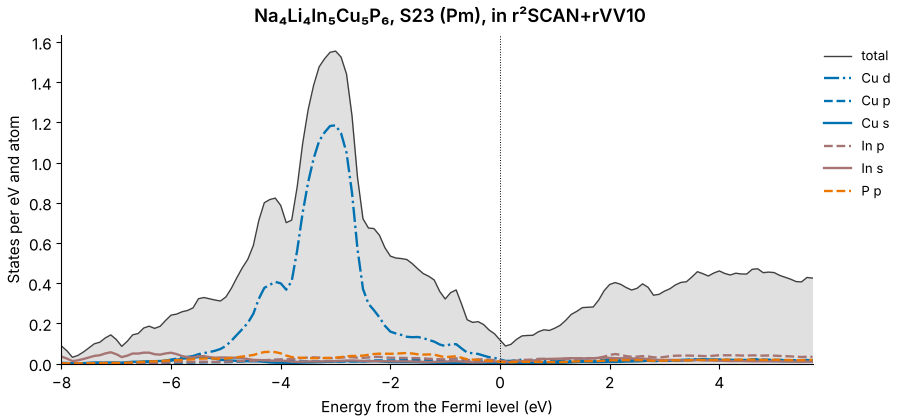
Density of states of S23, smeared by 0.1 eV. It is a metal. No bands along a path were calculated for this cell of 48 atoms.

S25, an ordered state, has 48 atoms in the cell that was calculated.
Its relaxation, from the learned potential's structure, with the volume in Å³/atom, the pressure in GPa, the largest force in eV/Å and the energy in meV/atom above the last step's:
18.770 -0.46 0.414 +2.96
18.397 +0.49 0.417 +3.53
18.697 -0.04 0.106 +0.24
18.680 +0.12 0.034 +0.02
18.680 +0.09 0.220 +0.95
18.308 +1.09 0.222 +2.06
18.656 +0.23 0.051 +0.20
18.706 -0.27 0.029 +0.16
18.706 -0.06 0.271 +0.81
18.334 +0.88 0.271 +1.85
18.695 +0.02 0.066 +0.07
18.705 -0.04 0.037 0.00
The relaxation didn't finish. Its last structure:
Pm; a 14.514, b 3.954, c 15.654, α 90.0, β 92.1, γ 90.0
Na 1b 0.832 0.500 0.668
Na 1a 0.973 0.000 0.792
Na 1a 0.947 0.000 0.524
Na 1b 0.620 0.500 0.861
Na 1b 0.334 0.500 0.656
Na 1a 0.457 0.000 0.788
Na 1a 0.467 0.000 0.540
Na 1b 0.143 0.500 0.188
Li 1a 0.782 0.000 0.377
Li 1b 0.548 0.500 0.073
Li 1b 0.623 0.500 0.511
Li 1a 0.329 0.000 0.943
Li 1a 0.063 0.000 0.020
Li 1b 0.142 0.500 0.778
Li 1b 0.139 0.500 0.498
Li 1b 0.344 0.500 0.066
In 1a 0.651 0.000 0.673
In 1a 0.943 0.000 0.151
In 1a 0.663 0.000 0.208
In 1b 0.813 0.500 0.227
In 1a 0.013 0.000 0.327
In 1b 0.911 0.500 0.006
In 1a 0.148 0.000 0.644
In 1a 0.216 0.000 0.360
In 1a 0.337 0.000 0.200
In 1a 0.504 0.000 0.310
Cu 1b 0.726 0.500 0.030
Cu 1a 0.781 0.000 0.952
Cu 1a 0.505 0.000 0.975
Cu 1b 0.808 0.500 0.862
Cu 1b 0.799 0.500 0.485
Cu 1b 0.186 0.500 0.999
Cu 1a 0.147 0.000 0.890
Cu 1b 0.310 0.500 0.842
Cu 1b 0.314 0.500 0.464
Cu 1b 0.338 0.500 0.309
P 1b 0.059 0.500 0.910
P 1a 0.777 0.000 0.799
P 1b 0.539 0.500 0.672
P 1a 0.744 0.000 0.533
P 1b 0.905 0.500 0.379
P 1a 0.649 0.000 0.039
P 1b 0.438 0.500 0.935
P 1a 0.256 0.000 0.785
P 1b 0.037 0.500 0.639
P 1a 0.268 0.000 0.526
P 1b 0.465 0.500 0.407
P 1a 0.227 0.000 0.067
Na has 2 to 6 P at 2.85–3.43 Å; Li has 3 or 4 P at 2.42–2.84 Å; In has 0 to 4 P at 2.55–2.69 Å; Cu has 1 to 3 P at 2.24–2.39 Å; Cu–Cu contacts of 2.46–2.47 Å.
By those neighbours, the Na polyhedra share corners and edges with one another and form chains; the Li polyhedra share corners and edges with one another and form chains; the In polyhedra share corners with one another and form isolated groups and chains; the Cu polyhedra share corners with one another and form chains. All the bonds between cations and anions together form isolated groups and sheets.

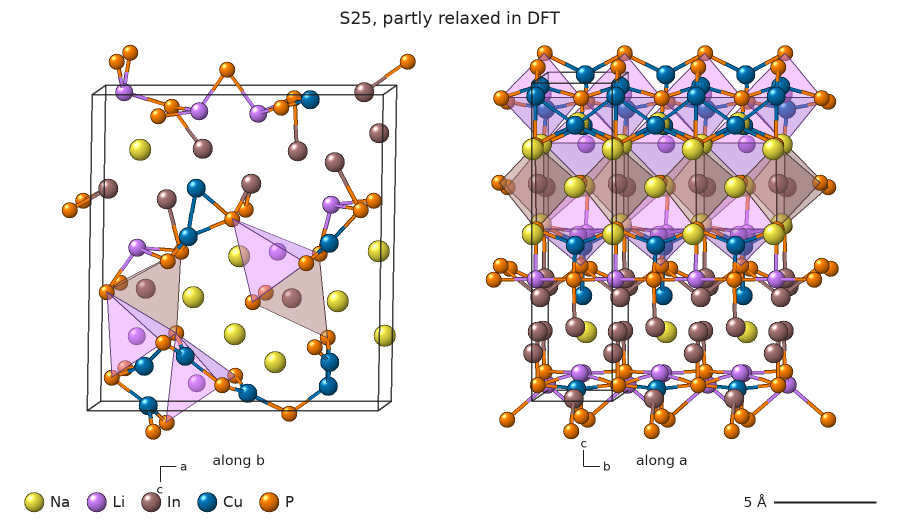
S25, partly relaxed in DFT, seen along b (left) and along a (right), with its conventional cell outlined. Polyhedra are drawn round Li and In where four to nine neighbours enclose it, and the bonds of Na are left out.

Volume 18.70 Å³/atom. Energy +4.1 meV/atom above DFT's lowest, where the learned potential had +9.3 above its own lowest of these.
On the final k-mesh, 8×3×2, the largest force is 0.238 eV/Å.
It is a metal, with 0.166 states per eV and atom at the Fermi level, whose weight in the atoms' spheres is 33% Cu d, 25% In p, 16% P p, 9% In s and 8% Cu p.
The relaxation and the bands in r²SCAN+rVV10 took 22230 s on 16 CPU cores (Intel(R) Xeon(R) Processor), not counting earlier runs of it.
The density of states per eV and atom, smeared by 0.1 eV, against the energy in eV from the Fermi level. An orbital's share counts only what lies in the atoms' spheres. Energies with no states are left out. Columns: total, P p, Cu d, In s.
-8.0: 0.01 0.00 0.00 0.01
-7.8: 0.07 0.00 0.00 0.03
-7.6: 0.07 0.00 0.00 0.03
-7.4: 0.08 0.00 0.00 0.03
-7.2: 0.09 0.00 0.00 0.04
-7.0: 0.09 0.00 0.00 0.04
-6.8: 0.11 0.00 0.00 0.04
-6.6: 0.17 0.01 0.01 0.06
-6.4: 0.16 0.01 0.01 0.05
-6.2: 0.14 0.01 0.01 0.04
-6.0: 0.18 0.01 0.01 0.05
-5.8: 0.24 0.02 0.02 0.05
-5.6: 0.32 0.03 0.04 0.04
-5.4: 0.37 0.03 0.05 0.04
-5.2: 0.38 0.03 0.06 0.04
-5.0: 0.33 0.03 0.08 0.03
-4.8: 0.31 0.02 0.09 0.02
-4.6: 0.39 0.03 0.14 0.02
-4.4: 0.47 0.04 0.20 0.02
-4.2: 0.75 0.06 0.33 0.01
-4.0: 0.83 0.06 0.40 0.01
-3.8: 1.00 0.06 0.55 0.02
-3.6: 1.08 0.04 0.66 0.02
-3.4: 0.99 0.03 0.66 0.02
-3.2: 1.21 0.02 0.89 0.02
-3.0: 1.56 0.02 1.22 0.02
-2.8: 1.55 0.02 1.21 0.01
-2.6: 1.19 0.03 0.87 0.01
-2.4: 0.75 0.03 0.43 0.01
-2.2: 0.66 0.04 0.30 0.01
-2.0: 0.58 0.05 0.21 0.01
-1.8: 0.55 0.05 0.17 0.01
-1.6: 0.51 0.04 0.16 0.01
-1.4: 0.55 0.05 0.17 0.01
-1.2: 0.50 0.05 0.14 0.01
-1.0: 0.43 0.04 0.11 0.01
-0.8: 0.41 0.04 0.10 0.01
-0.6: 0.29 0.03 0.07 0.01
-0.4: 0.20 0.02 0.04 0.01
-0.2: 0.25 0.02 0.05 0.01
0.0: 0.16 0.01 0.03 0.01
0.2: 0.09 0.01 0.01 0.01
0.4: 0.06 0.00 0.01 0.01
0.6: 0.07 0.01 0.01 0.01
0.8: 0.13 0.00 0.01 0.02
1.0: 0.20 0.01 0.01 0.02
1.2: 0.19 0.01 0.01 0.02
1.4: 0.28 0.01 0.02 0.03
1.6: 0.31 0.01 0.02 0.03
1.8: 0.32 0.01 0.02 0.03
2.0: 0.38 0.02 0.02 0.04
2.2: 0.32 0.01 0.01 0.03
2.4: 0.32 0.02 0.01 0.03
2.6: 0.32 0.01 0.01 0.02
2.8: 0.36 0.01 0.02 0.02
3.0: 0.38 0.01 0.02 0.02
3.2: 0.36 0.01 0.02 0.02
3.4: 0.40 0.02 0.02 0.02
3.6: 0.40 0.02 0.02 0.02
3.8: 0.47 0.02 0.02 0.02
4.0: 0.48 0.02 0.02 0.02
4.2: 0.47 0.02 0.02 0.01
4.4: 0.41 0.02 0.02 0.01
4.6: 0.47 0.02 0.02 0.01
4.8: 0.53 0.02 0.02 0.01
5.0: 0.46 0.02 0.02 0.01
5.2: 0.45 0.02 0.02 0.01
5.4: 0.43 0.02 0.02 0.01
5.6: 0.44 0.02 0.02 0.01
5.8: 0.40 0.02 0.02 0.01

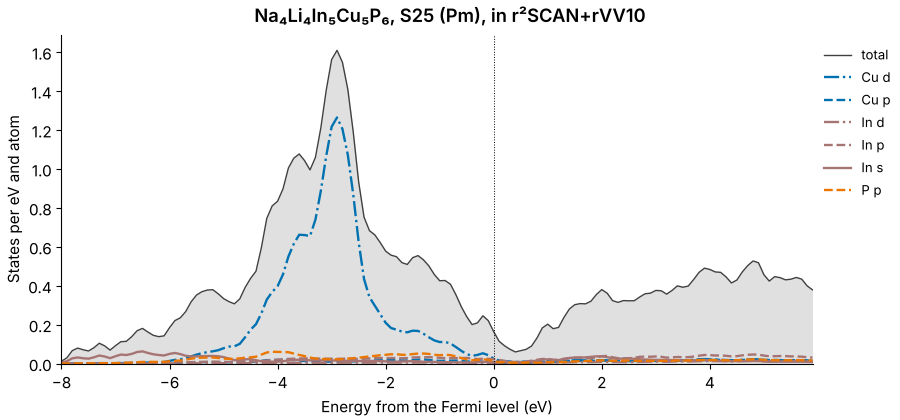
Density of states of S25, smeared by 0.1 eV. It is a metal. No bands along a path were calculated for this cell of 48 atoms.

S3, an ordered state of polymorph S4, has 48 atoms in the cell that was calculated.
Its relaxation, from the learned potential's structure, with the volume in Å³/atom, the pressure in GPa, the largest force in eV/Å and the energy in meV/atom above the last step's:
18.369 -0.32 0.378 +1.60
18.004 +0.78 0.388 +2.64
18.324 +0.05 0.047 +0.07
18.322 +0.13 0.026 +0.03
18.322 +0.06 0.125 -3.25
18.690 -0.92 0.115 -2.14
18.322 +0.06 0.041 -3.33
18.322 +0.10 0.139 +0.20
18.691 -0.82 0.142 +1.21
18.330 +0.09 0.049 +0.03
18.362 +0.04 0.022 0.00
The relaxation didn't finish. Its last structure:
P1; a 4.046, b 14.422, c 15.103, α 90.2, β 90.1, γ 90.6
Na 0.994 0.171 0.335
Na 0.487 0.019 0.233
Na 0.503 0.047 0.479
Na 0.995 0.367 0.128
Na 0.005 0.661 0.341
Na 0.503 0.545 0.204
Na 0.503 0.522 0.458
Na 0.010 0.852 0.789
Li 0.497 0.206 0.633
Li 0.986 0.145 0.141
Li 0.997 0.476 0.910
Li 0.000 0.369 0.483
Li 0.507 0.678 0.047
Li 0.020 0.862 0.214
Li 0.013 0.850 0.508
Li 0.019 0.695 0.932
In 0.482 0.200 0.022
In 0.498 0.346 0.320
In 0.491 0.002 0.866
In 0.493 0.310 0.795
In 0.988 0.158 0.798
In 0.493 0.978 0.676
In 0.511 0.844 0.357
In 0.010 0.632 0.736
In 0.508 0.775 0.643
In 0.503 0.469 0.689
Cu 0.988 0.286 0.934
Cu 0.501 0.510 0.018
Cu 0.997 0.197 0.522
Cu 0.971 0.087 0.963
Cu 0.070 0.880 0.980
Cu 0.593 0.847 0.085
Cu 0.452 0.015 0.040
Cu 0.007 0.697 0.151
Cu 0.006 0.673 0.546
Cu 0.514 0.708 0.815
P 0.951 0.979 0.096
P 0.490 0.217 0.199
P 0.002 0.456 0.325
P 0.498 0.250 0.470
P 0.994 0.089 0.634
P 0.492 0.368 0.957
P 0.004 0.573 0.055
P 0.509 0.751 0.206
P 0.011 0.955 0.368
P 0.507 0.717 0.477
P 0.004 0.520 0.593
P 0.542 0.812 0.928
Na has 2 to 6 P at 2.83–3.28 Å; Li has 3 or 4 P at 2.44–2.83 Å; In has 1 to 4 P at 2.57–2.91 Å; Cu has 1 to 3 P at 2.24–2.54 Å; Cu–Cu contacts of 2.49 Å; In–Cu contacts of 2.58–2.59 Å.
By those neighbours, the Na polyhedra share corners and edges with one another and form chains; the Li polyhedra share corners and edges with one another and form chains; the In polyhedra share corners with one another and form isolated groups and chains; the Cu polyhedra share corners and edges with one another and form chains. All the bonds between cations and anions together form sheets.

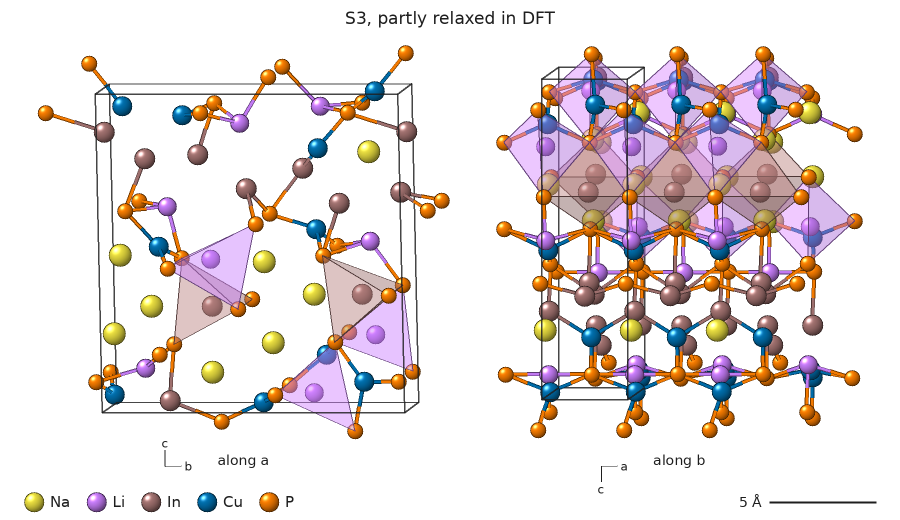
S3, partly relaxed in DFT, seen along a (left) and along b (right), with its conventional cell outlined. Polyhedra are drawn round Li and In where four to nine neighbours enclose it, and the bonds of Na are left out.

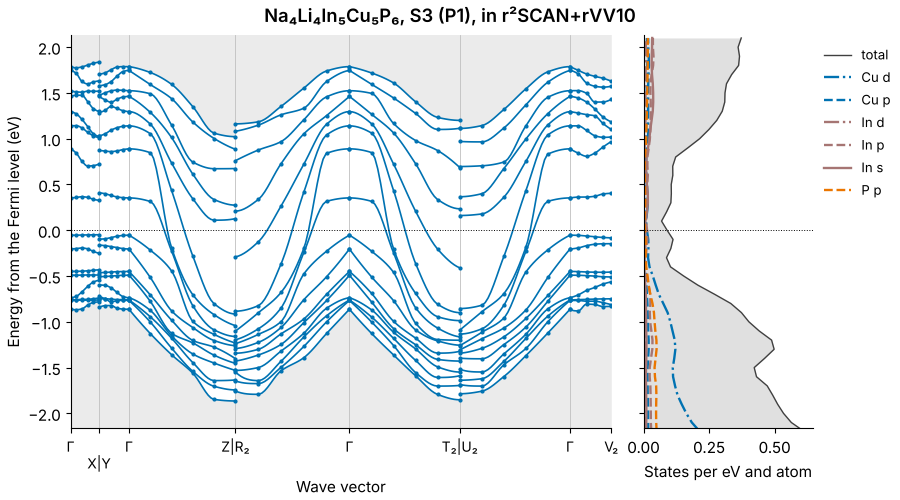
Bands and density of states of S3, in its cell of 48 atoms. It is a metal. Dots are calculated levels and lines join them in order of energy; only 16 bands round the Fermi level were kept, and any others lie in the grey areas.

S34, an ordered state, has 48 atoms in the cell that was calculated.
The relaxation didn't finish. Its last structure:
Pm; a 14.395, b 3.990, c 15.329, α 90.0, β 90.9, γ 90.0
Na 1a 0.165 0.000 0.330
Na 1b 0.019 0.500 0.240
Na 1b 0.043 0.500 0.483
Na 1a 0.361 0.000 0.119
Na 1a 0.658 0.000 0.340
Na 1b 0.541 0.500 0.199
Na 1b 0.517 0.500 0.452
Na 1a 0.835 0.000 0.796
Li 1b 0.214 0.500 0.625
Li 1a 0.470 0.000 0.908
Li 1a 0.363 0.000 0.476
Li 1b 0.682 0.500 0.055
Li 1a 0.861 0.000 0.219
Li 1a 0.847 0.000 0.505
Li 1b 0.646 0.500 0.864
Li 1a 0.728 0.000 0.968
In 1b 0.339 0.500 0.311
In 1b 0.991 0.500 0.870
In 1b 0.321 0.500 0.794
In 1a 0.173 0.000 0.779
In 1b 0.977 0.500 0.681
In 1a 0.112 0.000 0.960
In 1b 0.841 0.500 0.358
In 1a 0.634 0.000 0.726
In 1b 0.774 0.500 0.638
In 1b 0.472 0.500 0.685
Cu 1a 0.290 0.000 0.928
Cu 1b 0.225 0.500 0.037
Cu 1b 0.511 0.500 0.011
Cu 1a 0.144 0.000 0.137
Cu 1a 0.193 0.000 0.516
Cu 1a 0.903 0.000 0.980
Cu 1b 0.866 0.500 0.090
Cu 1b 0.043 0.500 0.051
Cu 1a 0.696 0.000 0.153
Cu 1a 0.668 0.000 0.541
P 1a 0.980 0.000 0.112
P 1b 0.210 0.500 0.189
P 1a 0.452 0.000 0.316
P 1b 0.245 0.500 0.462
P 1a 0.088 0.000 0.629
P 1b 0.363 0.500 0.960
P 1a 0.579 0.000 0.047
P 1b 0.754 0.500 0.205
P 1a 0.953 0.000 0.372
P 1b 0.714 0.500 0.474
P 1a 0.515 0.000 0.586
P 1b 0.816 0.500 0.937
Na has 2 to 6 P at 2.85–3.34 Å; Li has 1 to 4 P at 2.40–2.79 Å; In has 1 to 4 P at 2.57–3.04 Å; Cu has 2 to 4 P at 2.27–2.61 Å.
By those neighbours, the Na polyhedra share corners and edges with one another and form chains; the Li polyhedra share corners and edges with one another and form chains; the In polyhedra share corners with one another and form isolated groups and chains; the Cu polyhedra share corners and edges with one another and form chains and sheets. All the bonds between cations and anions together form sheets.
Volume 18.34 Å³/atom. Energy +9.7 meV/atom above DFT's lowest, where the learned potential had +10.0 above its own lowest of these.
On the final k-mesh, 8×3×2, the largest force is 0.232 eV/Å.
It is a metal, with 0.136 states per eV and atom at the Fermi level, whose weight in the atoms' spheres is 33% Cu d, 23% In p, 14% In s, 14% P p and 7% Cu p.
The relaxation and the bands in r²SCAN+rVV10 took 9719 s on 16 CPU cores (AMD EPYC), not counting earlier runs of it.

S4, an ordered state, has 48 atoms in the cell that was calculated.
Its relaxation, from the learned potential's structure, with the volume in Å³/atom, the pressure in GPa, the largest force in eV/Å and the energy in meV/atom above the last step's:
18.422 -0.39 0.359 +2.31
18.056 +0.60 0.355 +3.19
18.377 +0.02 0.064 +0.14
18.370 -0.03 0.030 +0.05
18.370 -0.01 0.184 -0.83
18.740 -0.91 0.173 +0.21
18.370 +0.04 0.031 +0.02
18.740 -0.87 0.046 +1.09
18.366 +0.06 0.038 0.00
The relaxation didn't finish. Its last structure:
Pm; a 14.468, b 3.990, c 15.278, α 90.0, β 91.5, γ 90.0
Na 1b 0.838 0.500 0.668
Na 1a 0.983 0.000 0.759
Na 1a 0.958 0.000 0.516
Na 1b 0.638 0.500 0.878
Na 1b 0.345 0.500 0.656
Na 1a 0.461 0.000 0.796
Na 1a 0.482 0.000 0.544
Na 1b 0.150 0.500 0.212
Li 1a 0.787 0.000 0.373
Li 1b 0.528 0.500 0.088
Li 1b 0.637 0.500 0.522
Li 1a 0.135 0.000 0.912
Li 1a 0.318 0.000 0.950
Li 1b 0.143 0.500 0.779
Li 1b 0.154 0.500 0.490
Li 1b 0.307 0.500 0.070
In 1a 0.663 0.000 0.685
In 1a 0.009 0.000 0.125
In 1a 0.680 0.000 0.203
In 1b 0.827 0.500 0.220
In 1a 0.018 0.000 0.317
In 1b 0.887 0.500 0.040
In 1a 0.161 0.000 0.639
In 1b 0.368 0.500 0.267
In 1a 0.222 0.000 0.358
In 1a 0.528 0.000 0.310
Cu 1b 0.709 0.500 0.069
Cu 1a 0.773 0.000 0.960
Cu 1a 0.492 0.000 0.982
Cu 1b 0.857 0.500 0.863
Cu 1b 0.807 0.500 0.482
Cu 1b 0.116 0.500 0.024
Cu 1a 0.952 0.000 0.944
Cu 1b 0.308 0.500 0.843
Cu 1b 0.330 0.500 0.454
Cu 1a 0.291 0.000 0.189
P 1b 0.025 0.500 0.895
P 1a 0.792 0.000 0.810
P 1b 0.551 0.500 0.679
P 1a 0.755 0.000 0.536
P 1b 0.912 0.500 0.371
P 1a 0.637 0.000 0.037
P 1b 0.425 0.500 0.945
P 1a 0.256 0.000 0.787
P 1b 0.049 0.500 0.626
P 1a 0.286 0.000 0.521
P 1b 0.483 0.500 0.408
P 1a 0.191 0.000 0.073
Na has 2 to 6 P at 2.86–3.28 Å; Li has 3 or 4 P at 2.49–2.80 Å; In has 1 to 4 P at 2.57–3.01 Å; Cu has 1 to 3 P at 2.25–2.46 Å; In–Cu contacts of 2.57 Å.
By those neighbours, the Na polyhedra share corners and edges with one another and form chains; the Li polyhedra share corners and edges with one another and form chains; the In polyhedra share corners with one another and form isolated groups and chains; the Cu polyhedra share corners with one another and form chains. All the bonds between cations and anions together form sheets.

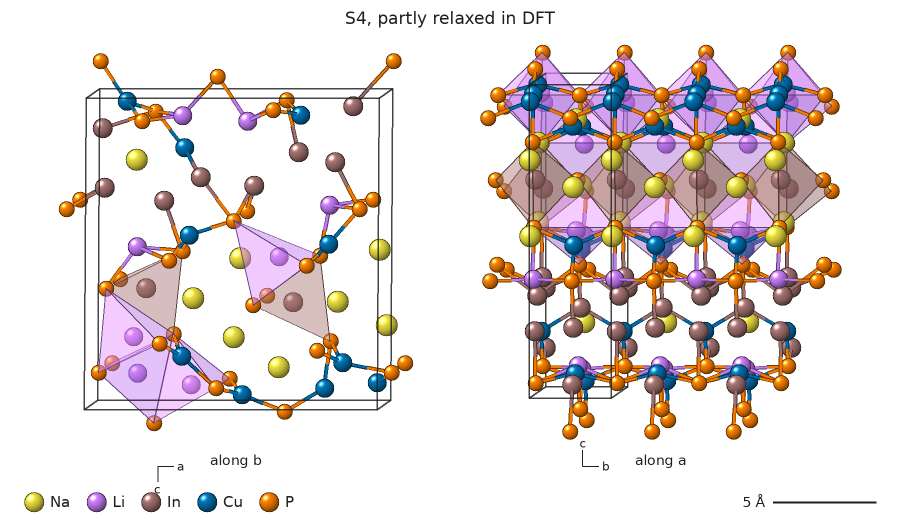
S4, partly relaxed in DFT, seen along b (left) and along a (right), with its conventional cell outlined. Polyhedra are drawn round Li and In where four to nine neighbours enclose it, and the bonds of Na are left out.

Volume 18.37 Å³/atom. Energy +0.7 meV/atom above DFT's lowest, where the learned potential had +2.5 above its own lowest of these.
On the final k-mesh, 8×3×2, the largest force is 0.194 eV/Å.
It is a metal, with 0.132 states per eV and atom at the Fermi level, whose weight in the atoms' spheres is 32% Cu d, 24% In p, 14% In s, 14% P p and 9% Cu p.
The relaxation and the bands in r²SCAN+rVV10 took 10202 s on 16 CPU cores (AMD EPYC), not counting earlier runs of it.
The density of states per eV and atom, smeared by 0.1 eV, against the energy in eV from the Fermi level. An orbital's share counts only what lies in the atoms' spheres. Energies with no states are left out. Columns: total, P p, Cu d, In s.
-8.0: 0.04 0.00 0.00 0.01
-7.8: 0.08 0.00 0.00 0.03
-7.6: 0.10 0.00 0.00 0.04
-7.4: 0.06 0.00 0.00 0.02
-7.2: 0.07 0.00 0.00 0.03
-7.0: 0.11 0.00 0.00 0.04
-6.8: 0.14 0.01 0.00 0.05
-6.6: 0.16 0.01 0.01 0.05
-6.4: 0.16 0.01 0.01 0.05
-6.2: 0.19 0.01 0.01 0.05
-6.0: 0.25 0.02 0.02 0.06
-5.8: 0.25 0.02 0.02 0.05
-5.6: 0.31 0.03 0.04 0.03
-5.4: 0.32 0.03 0.05 0.04
-5.2: 0.37 0.03 0.06 0.04
-5.0: 0.35 0.03 0.08 0.02
-4.8: 0.40 0.03 0.12 0.02
-4.6: 0.42 0.04 0.15 0.01
-4.4: 0.48 0.04 0.20 0.01
-4.2: 0.83 0.06 0.39 0.01
-4.0: 0.87 0.06 0.42 0.01
-3.8: 0.97 0.05 0.54 0.01
-3.6: 1.05 0.04 0.68 0.01
-3.4: 1.19 0.03 0.87 0.01
-3.2: 1.72 0.02 1.38 0.01
-3.0: 1.78 0.02 1.41 0.01
-2.8: 1.21 0.03 0.86 0.01
-2.6: 0.85 0.03 0.51 0.01
-2.4: 0.67 0.04 0.31 0.01
-2.2: 0.63 0.05 0.23 0.01
-2.0: 0.52 0.04 0.18 0.01
-1.8: 0.50 0.04 0.16 0.01
-1.6: 0.45 0.04 0.14 0.01
-1.4: 0.44 0.04 0.12 0.01
-1.2: 0.52 0.05 0.15 0.01
-1.0: 0.44 0.04 0.12 0.01
-0.8: 0.34 0.03 0.08 0.01
-0.6: 0.25 0.02 0.06 0.01
-0.4: 0.15 0.01 0.04 0.00
-0.2: 0.14 0.01 0.03 0.01
0.0: 0.15 0.01 0.03 0.01
0.2: 0.05 0.00 0.01 0.00
0.4: 0.10 0.01 0.01 0.01
0.6: 0.08 0.00 0.01 0.01
0.8: 0.14 0.01 0.01 0.02
1.0: 0.15 0.01 0.01 0.02
1.2: 0.25 0.01 0.01 0.03
1.4: 0.33 0.01 0.02 0.04
1.6: 0.34 0.02 0.02 0.04
1.8: 0.33 0.02 0.02 0.03
2.0: 0.36 0.02 0.02 0.03
2.2: 0.38 0.02 0.02 0.03
2.4: 0.35 0.01 0.01 0.03
2.6: 0.36 0.01 0.02 0.03
2.8: 0.38 0.01 0.02 0.02
3.0: 0.35 0.01 0.02 0.02
3.2: 0.40 0.02 0.02 0.02
3.4: 0.41 0.02 0.02 0.02
3.6: 0.42 0.02 0.02 0.02
3.8: 0.43 0.02 0.02 0.01
4.0: 0.47 0.02 0.02 0.01
4.2: 0.43 0.02 0.02 0.01
4.4: 0.49 0.02 0.02 0.01
4.6: 0.47 0.02 0.02 0.01
4.8: 0.44 0.02 0.02 0.01
5.0: 0.43 0.02 0.02 0.01
5.2: 0.44 0.02 0.02 0.01
5.4: 0.43 0.02 0.02 0.01
5.6: 0.43 0.02 0.02 0.01
5.8: 0.41 0.02 0.02 0.01

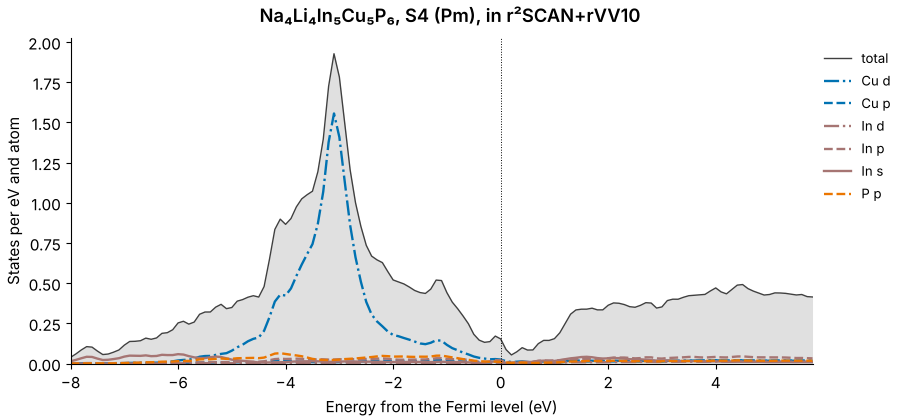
Density of states of S4, smeared by 0.1 eV. It is a metal. No bands along a path were calculated for this cell of 48 atoms.

S748, an ordered state, has 24 atoms in the cell that was calculated.
Relaxed:
Cm; a 25.362, b 4.012, c 8.960, α 90.0, β 90.9, γ 90.0
Na 2a 0.849 0.000 0.388
Na 2a 0.711 0.500 0.974
Na 2a 0.536 0.000 0.693
Na 2a 0.577 0.500 0.990
Li 2a 0.971 0.500 0.018
Li 2a 0.853 0.500 0.917
Li 2a 0.807 0.000 0.105
Li 2a 0.717 0.000 0.665
In 2a 0.953 0.500 0.386
In 2a 0.552 0.500 0.397
In 2a 0.634 0.500 0.627
In 2a 0.722 0.500 0.417
In 2a 0.811 0.500 0.636
Cu 2a 0.961 0.000 0.570
Cu 2a 0.875 0.000 0.747
Cu 2a 0.635 0.000 0.239
Cu 2a 0.929 0.500 0.705
Cu 2a 0.907 0.000 0.048
P 2a 0.548 0.000 0.211
P 2a 0.960 0.000 0.831
P 2a 0.792 0.000 0.832
P 2a 0.885 0.500 0.168
P 2a 0.636 0.000 0.811
P 2a 0.723 0.000 0.242
Na has 3 to 6 P at 2.74–3.45 Å; Li has 2 to 4 P at 2.38–2.86 Å; In has 2 P at 2.55–2.90 Å; Cu has 1 to 3 P at 2.22–2.43 Å; Cu–Cu contacts of 2.46–2.48 Å.
By those neighbours, the Na polyhedra share corners, edges and faces with one another and form chains; the Li polyhedra share corners and edges with one another and form chains; the In polyhedra share corners with one another and form chains; the Cu polyhedra share corners with one another and form isolated groups and chains. All the bonds between cations and anions together form sheets.
Volume 18.99 Å³/atom. Energy +30.9 meV/atom above DFT's lowest, where the learned potential had +29.8 above its own lowest of these.
On the final k-mesh, 8×4×3, the largest force is 0.065 eV/Å.
It is a metal, with 0.107 states per eV and atom at the Fermi level, whose weight in the atoms' spheres is 33% Cu d, 20% In p, 17% P p, 13% Cu p and 9% In s.
The relaxation and the bands in r²SCAN+rVV10 took 3213 s on 16 CPU cores (AMD EPYC).
